# The electronic structure of Li2Pb3XeO9, state by state

The nominal charges in Li2Pb3XeO9 are Li +1, Pb +4, Xe +4 and O -2. A search with a learned interatomic potential found its low states, of which a few were chosen to stand for the rest. The states were relaxed in DFT (VASP 6.6.1, r²SCAN+rVV10, PAW, a cutoff of 600 eV, no spin-orbit coupling and no U), keeping their symmetry. They were picked by the potential's energies, as the lowest states of the close polymorphs and of some unlike ones, so some low states are left out. The relaxations used a coarser k-mesh than the final energies and bands. Spins started parallel, so other magnetic orders weren't tried here. A structure is given by its space group, its conventional cell in Å and degrees, and one atom of each site, with its Wyckoff position and fractional coordinates. Wave vectors and meshes refer to the primitive cell that was calculated, which isn't always the one printed. An atom's neighbours are those within 1.2 times the distance of its nearest, with each distance scaled by the two atoms' covalent radii, and any within the sum of those radii.

S1, an ordered state, has 60 atoms in the cell that was calculated.
Its relaxation, from the learned potential's structure, with the volume in Å³/atom, the pressure in GPa, the largest force in eV/Å and the energy in meV/atom above the last step's:
18.265 +1.80 0.442 +3.91
18.529 +1.52 0.439 +4.00
18.241 +0.35 0.097 +0.56
18.128 +0.07 0.088 +0.21
18.021 -0.06 0.059 +0.16
18.013 -0.06 0.053 +0.07
18.046 0.00 0.042 +0.02
18.140 -0.01 0.046 +0.07
18.084 +0.03 0.036 0.00
Relaxed:
P1; a 6.625, b 10.095, c 16.305, α 94.9, β 92.9, γ 90.3
Li 0.189 0.672 0.337
Li 0.702 0.748 0.474
Li 0.379 0.066 0.088
Li 0.702 0.243 0.459
Li 0.206 0.761 0.510
Li 0.921 0.472 0.185
Li 0.921 0.127 0.106
Li 0.210 0.266 0.503
Pb 0.702 0.698 0.268
Pb 0.956 0.968 0.419
Pb 0.157 0.815 0.128
Pb 0.674 0.187 0.246
Pb 0.949 0.459 0.403
Pb 0.727 0.460 0.586
Pb 0.713 0.959 0.598
Pb 0.437 0.966 0.417
Pb 0.659 0.854 0.103
Pb 0.168 0.170 0.259
Pb 0.441 0.460 0.409
Pb 0.384 0.491 0.176
Xe 0.272 0.554 0.926
Xe 0.236 0.636 0.680
Xe 0.750 0.331 0.809
Xe 0.229 0.159 0.687
O 0.657 0.068 0.129
O 0.888 0.825 0.204
O 0.913 0.092 0.317
O 0.691 0.836 0.372
O 0.706 0.568 0.469
O 0.939 0.848 0.524
O 0.755 0.716 0.858
O 0.740 0.730 0.785
O 0.914 0.818 0.034
O 0.670 0.554 0.155
O 0.930 0.278 0.194
O 0.944 0.572 0.299
O 0.681 0.337 0.353
O 0.701 0.069 0.481
O 0.941 0.346 0.508
O 0.670 0.343 0.020
O 0.847 0.375 0.024
O 0.710 0.029 0.929
O 0.151 0.037 0.150
O 0.454 0.791 0.194
O 0.444 0.086 0.307
O 0.187 0.850 0.364
O 0.202 0.587 0.447
O 0.477 0.845 0.522
O 0.153 0.899 0.864
O 0.328 0.898 0.847
O 0.377 0.871 0.039
O 0.131 0.583 0.134
O 0.399 0.286 0.189
O 0.436 0.579 0.302
O 0.193 0.332 0.357
O 0.207 0.087 0.468
O 0.481 0.347 0.514
O 0.275 0.198 0.993
O 0.286 0.192 0.919
O 0.861 0.083 0.961
Li has 3 or 4 O at 1.82–2.22 Å; Pb has 3 to 6 O at 2.03–2.36 Å; O–O contacts of 1.21 Å.
By those neighbours, the Li polyhedra share corners with one another and form chains; the Pb polyhedra share corners and edges with one another and form sheets; no two Xe share an anion. All the bonds between cations and anions together form isolated groups and sheets.

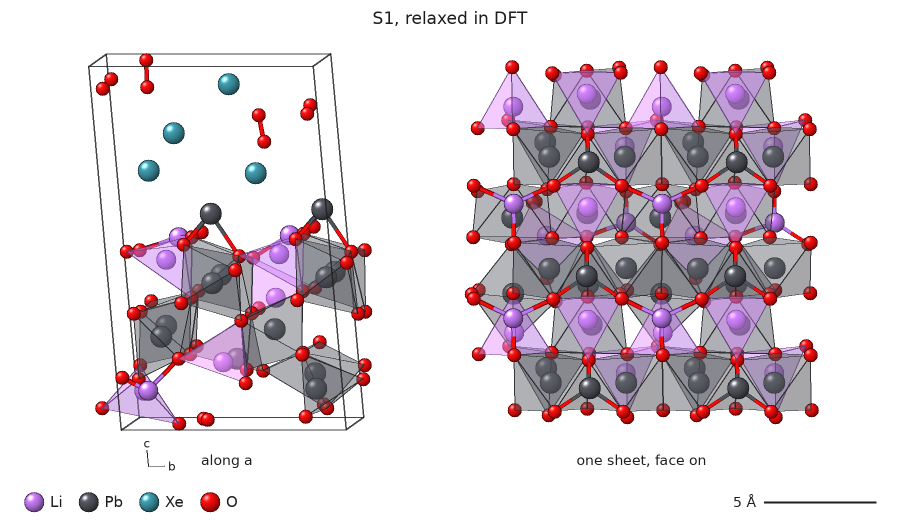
S1, relaxed in DFT, seen along a (left) and as one sheet, face on (right), with its conventional cell outlined. Polyhedra are drawn round Li and Pb where four to nine neighbours enclose it.

Volume 18.08 Å³/atom. Energy +6.1 meV/atom above DFT's lowest, where the learned potential had 0.0 above its own lowest of these.
On the final k-mesh, 4×3×2, the largest force is 0.028 eV/Å.
The gap is 1.07 eV, and the smallest direct one 1.10 eV.
The valence top lies at k = (0.250, 0.333, 0.500) in the calculated cell's axes in the up spin, and is 84% O p, 6% Pb s and 6% Pb p. Its inverse masses along x, y and z are 0.19, 0.03 and 0.02 per electron mass.
The conduction bottom lies at k = (0.000, 0.000, 0.000) in the calculated cell's axes in the up spin, and is 55% O p, 29% Pb s and 8% O s. Its inverse masses along x, y and z are 2.21, 1.81 and 0.02 per electron mass.
The net moment's size is 10.00 μB for the 60 atoms, with O 0.00 to 0.91 in the atoms' spheres.
The relaxation and the bands in r²SCAN+rVV10 took 24780 s on 16 CPU cores (AMD EPYC).
The density of states per eV and atom, smeared by 0.1 eV, against the energy in eV from the valence top. An orbital's share counts only what lies in the atoms' spheres. Energies with no states are left out. Columns: total, O p, Xe p, Pb s, Pb p, up, down.
-8.0: 0.28 0.23 0.00 0.00 0.00 0.25 0.03
-7.8: 0.24 0.16 0.00 0.03 0.00 0.15 0.09
-7.6: 0.26 0.12 0.00 0.07 0.00 0.12 0.15
-7.4: 0.23 0.08 0.00 0.08 0.00 0.09 0.13
-7.2: 0.25 0.10 0.00 0.08 0.00 0.10 0.15
-7.0: 0.20 0.08 0.00 0.06 0.00 0.07 0.12
-6.8: 0.31 0.14 0.00 0.08 0.00 0.10 0.21
-6.6: 0.29 0.12 0.00 0.08 0.00 0.10 0.19
-6.4: 0.34 0.13 0.00 0.10 0.00 0.12 0.22
-6.2: 0.25 0.13 0.00 0.06 0.00 0.06 0.19
-6.0: 0.18 0.09 0.00 0.04 0.00 0.05 0.13
-5.8: 0.26 0.13 0.00 0.06 0.00 0.08 0.19
-5.6: 0.29 0.17 0.00 0.04 0.00 0.05 0.24
-5.4: 0.14 0.09 0.00 0.01 0.00 0.01 0.12
-5.2: 0.05 0.02 0.00 0.02 0.00 0.02 0.03
-5.0: 0.06 0.02 0.00 0.02 0.00 0.03 0.03
-4.8: 0.02 0.01 0.00 0.01 0.00 0.01 0.01
-4.2: 0.12 0.06 0.00 0.00 0.02 0.06 0.06
-4.0: 0.29 0.15 0.00 0.00 0.04 0.15 0.15
-3.8: 0.28 0.15 0.00 0.00 0.04 0.14 0.14
-3.6: 0.32 0.17 0.01 0.00 0.04 0.16 0.16
-3.4: 0.54 0.22 0.08 0.01 0.05 0.27 0.27
-3.2: 0.63 0.21 0.16 0.00 0.05 0.32 0.31
-3.0: 0.75 0.21 0.25 0.00 0.04 0.38 0.37
-2.8: 0.74 0.21 0.25 0.00 0.04 0.37 0.37
-2.6: 0.66 0.22 0.19 0.00 0.04 0.33 0.33
-2.4: 0.60 0.25 0.14 0.00 0.04 0.32 0.28
-2.2: 0.75 0.33 0.17 0.00 0.03 0.42 0.33
-2.0: 0.62 0.37 0.03 0.00 0.03 0.35 0.27
-1.8: 0.66 0.43 0.01 0.00 0.02 0.39 0.27
-1.6: 0.72 0.47 0.01 0.01 0.03 0.41 0.31
-1.4: 0.77 0.51 0.01 0.01 0.03 0.44 0.33
-1.2: 0.96 0.67 0.01 0.01 0.02 0.58 0.38
-1.0: 0.90 0.62 0.01 0.01 0.02 0.48 0.42
-0.8: 0.94 0.65 0.01 0.01 0.01 0.47 0.47
-0.6: 1.00 0.71 0.01 0.00 0.01 0.50 0.50
-0.4: 1.02 0.73 0.00 0.01 0.01 0.51 0.51
-0.2: 0.66 0.46 0.00 0.01 0.01 0.33 0.33
0.0: 0.21 0.14 0.00 0.01 0.01 0.11 0.11
0.2: 0.01 0.01 0.00 0.00 0.00 0.01 0.01
1.0: 0.04 0.03 0.00 0.00 0.00 0.00 0.04
1.2: 0.13 0.10 0.00 0.00 0.00 0.01 0.13
1.4: 0.11 0.07 0.00 0.01 0.00 0.02 0.09
1.6: 0.16 0.11 0.00 0.01 0.00 0.02 0.14
1.8: 0.17 0.12 0.00 0.01 0.00 0.02 0.15
2.0: 0.15 0.10 0.00 0.01 0.00 0.02 0.13
2.2: 0.23 0.15 0.00 0.02 0.00 0.03 0.20
2.4: 0.10 0.07 0.00 0.01 0.00 0.02 0.09
2.6: 0.07 0.03 0.00 0.02 0.00 0.04 0.03
2.8: 0.13 0.06 0.00 0.04 0.00 0.06 0.06
3.0: 0.11 0.05 0.00 0.04 0.00 0.06 0.06
3.2: 0.18 0.08 0.00 0.06 0.00 0.09 0.09
3.4: 0.16 0.08 0.00 0.06 0.00 0.08 0.08
3.6: 0.19 0.08 0.00 0.07 0.01 0.09 0.09
3.8: 0.16 0.07 0.00 0.06 0.01 0.08 0.08
4.0: 0.20 0.08 0.00 0.07 0.01 0.10 0.10
4.2: 0.20 0.07 0.00 0.06 0.01 0.10 0.10
4.4: 0.16 0.05 0.00 0.04 0.02 0.08 0.08
4.6: 0.03 0.01 0.00 0.00 0.00 0.01 0.01
4.8: 0.07 0.01 0.00 0.00 0.02 0.04 0.03
5.0: 0.10 0.01 0.00 0.00 0.02 0.05 0.05
5.2: 0.11 0.01 0.00 0.00 0.02 0.06 0.05
5.4: 0.16 0.01 0.00 0.00 0.04 0.08 0.08
5.6: 0.07 0.01 0.00 0.00 0.01 0.04 0.03
5.8: 0.04 0.00 0.00 0.00 0.01 0.03 0.02
6.0: 0.18 0.02 0.00 0.01 0.03 0.11 0.07
6.2: 0.16 0.02 0.00 0.01 0.02 0.07 0.10
6.4: 0.15 0.02 0.00 0.01 0.02 0.07 0.07
6.6: 0.19 0.02 0.00 0.01 0.03 0.11 0.08
6.8: 0.22 0.03 0.00 0.01 0.04 0.10 0.12
7.0: 0.26 0.03 0.00 0.01 0.04 0.15 0.12
7.2: 0.28 0.03 0.00 0.01 0.04 0.15 0.13
7.4: 0.33 0.03 0.00 0.01 0.04 0.18 0.16
7.6: 0.35 0.04 0.00 0.01 0.04 0.18 0.18
7.8: 0.34 0.03 0.00 0.01 0.04 0.18 0.16
8.0: 0.40 0.04 0.00 0.01 0.05 0.20 0.20
8.2: 0.43 0.04 0.01 0.01 0.05 0.23 0.21
8.4: 0.48 0.05 0.01 0.01 0.06 0.24 0.24
8.6: 0.44 0.05 0.01 0.01 0.06 0.21 0.22
8.8: 0.42 0.05 0.01 0.01 0.05 0.21 0.21
9.0: 0.39 0.05 0.01 0.01 0.05 0.19 0.20
9.2: 0.40 0.05 0.00 0.01 0.05 0.20 0.20
9.4: 0.37 0.05 0.00 0.01 0.05 0.20 0.17
9.6: 0.41 0.06 0.00 0.01 0.05 0.21 0.20
9.8: 0.41 0.06 0.00 0.01 0.06 0.21 0.20

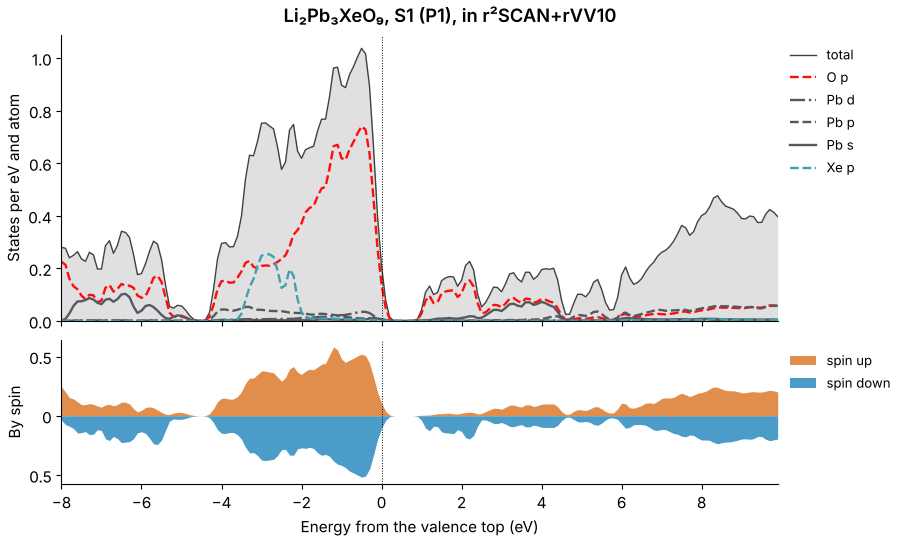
Density of states of S1, smeared by 0.1 eV. The gap on the k-mesh is 1.07 eV. The valence top has most weight on O p, and the conduction bottom on O p. No bands along a path were calculated for this cell of 60 atoms.

S198, an ordered state, has 60 atoms in the cell that was calculated.
Relaxed:
P1; a 6.705, b 9.831, c 16.662, α 74.7, β 89.9, γ 70.1
Li 0.018 0.600 0.124
Li 0.095 0.446 0.458
Li 0.526 0.590 0.628
Li 0.598 0.437 0.958
Li 0.518 0.599 0.124
Li 0.601 0.434 0.457
Li 0.025 0.594 0.625
Li 0.104 0.433 0.958
Pb 0.912 0.313 0.154
Pb 0.326 0.983 0.208
Pb 0.743 0.649 0.270
Pb 0.918 0.307 0.653
Pb 0.333 0.977 0.708
Pb 0.249 0.644 0.771
Pb 0.412 0.313 0.153
Pb 0.827 0.983 0.210
Pb 0.243 0.650 0.270
Pb 0.417 0.307 0.653
Pb 0.833 0.978 0.707
Pb 0.750 0.643 0.771
Xe 0.413 0.793 0.471
Xe 0.987 0.166 0.921
Xe 0.835 0.950 0.470
Xe 0.646 0.848 0.987
O 0.113 0.411 0.071
O 0.807 0.523 0.181
O 0.023 0.089 0.128
O 0.935 0.290 0.437
O 0.936 0.765 0.184
O 0.037 0.561 0.350
O 0.217 0.202 0.236
O 0.129 0.878 0.291
O 0.969 0.245 0.375
O 0.620 0.403 0.571
O 0.313 0.515 0.683
O 0.030 0.084 0.626
O 0.450 0.240 0.875
O 0.442 0.757 0.685
O 0.546 0.552 0.850
O 0.223 0.196 0.735
O 0.134 0.874 0.791
O 0.429 0.283 0.937
O 0.613 0.412 0.071
O 0.306 0.522 0.182
O 0.524 0.090 0.126
O 0.410 0.293 0.436
O 0.435 0.765 0.184
O 0.542 0.551 0.347
O 0.717 0.202 0.237
O 0.628 0.878 0.290
O 0.421 0.254 0.372
O 0.117 0.410 0.571
O 0.813 0.517 0.682
O 0.528 0.084 0.625
O 0.044 0.552 0.850
O 0.944 0.758 0.684
O 0.228 0.684 0.961
O 0.723 0.196 0.735
O 0.635 0.873 0.789
O 0.196 0.748 0.016
Li has 2 or 4 O at 1.82–2.20 Å (uncounted ones from 2.24); Pb has 6 O at 2.11–2.28 Å; O–O contacts of 1.21 Å.
By those neighbours, the Li polyhedra share corners with one another and form chains; the Pb polyhedra share corners and edges with one another and form sheets; no two Xe share an anion. All the bonds between cations and anions together form isolated groups and a three-dimensional network.
Volume 16.52 Å³/atom. Energy +14.8 meV/atom above DFT's lowest, where the learned potential had +9.9 above its own lowest of these.
On the final k-mesh, 4×3×2, the largest force is 0.033 eV/Å.
The gap is 1.47 eV, and the smallest direct one 1.50 eV.
The valence top lies at k = (-0.250, 0.333, 0.000) in the calculated cell's axes in the down spin, and is 91% O p, 4% Pb d and 4% Xe p. Its inverse masses along x, y and z are 0.06, 0.13 and 0.08 per electron mass.
The conduction bottom lies at k = (0.000, 0.333, 0.000) in the calculated cell's axes in the down spin, and is 97% O p. Its inverse masses along x, y and z are 0.33, 0.01 and 0.01 per electron mass.
The net moment's size is 8.00 μB for the 60 atoms, with O 0.00 to 0.94 in the atoms' spheres.
The relaxation and the bands in r²SCAN+rVV10 took 30251 s on 16 CPU cores (AMD EPYC).

S2, an ordered state, has 60 atoms in the cell that was calculated.
Its relaxation, from the learned potential's structure, with the volume in Å³/atom, the pressure in GPa, the largest force in eV/Å and the energy in meV/atom above the last step's:
18.186 +1.82 0.445 +3.97
18.437 +1.57 0.430 +4.07
18.142 +0.66 0.167 +0.80
18.078 -0.01 0.146 +0.37
18.008 -0.21 0.065 +0.18
17.900 -0.04 0.051 +0.07
17.940 +0.07 0.061 +0.06
17.990 +0.01 0.044 0.00
18.014 -0.05 0.037 0.00
Relaxed:
P1; a 6.635, b 10.084, c 16.361, α 94.0, β 98.1, γ 90.3
Li 0.382 0.675 0.522
Li 0.872 0.664 0.485
Li 0.458 0.993 0.097
Li 0.866 0.160 0.472
Li 0.022 0.393 0.194
Li 0.326 0.590 0.348
Li 0.003 0.052 0.116
Li 0.385 0.181 0.514
Pb 0.825 0.618 0.278
Pb 0.113 0.886 0.430
Pb 0.244 0.739 0.137
Pb 0.790 0.109 0.257
Pb 0.101 0.375 0.414
Pb 0.922 0.376 0.598
Pb 0.907 0.871 0.609
Pb 0.592 0.882 0.427
Pb 0.740 0.780 0.112
Pb 0.288 0.091 0.270
Pb 0.595 0.378 0.421
Pb 0.482 0.415 0.186
Xe 0.006 0.663 0.838
Xe 0.435 0.064 0.698
Xe 0.457 0.540 0.695
Xe 0.976 0.232 0.817
O 0.744 0.993 0.138
O 0.994 0.747 0.213
O 0.045 0.012 0.328
O 0.837 0.754 0.382
O 0.874 0.484 0.480
O 0.118 0.763 0.535
O 0.641 0.906 0.911
O 0.518 0.834 0.868
O 0.978 0.746 0.043
O 0.766 0.474 0.165
O 0.034 0.200 0.205
O 0.074 0.491 0.309
O 0.821 0.255 0.365
O 0.870 0.984 0.492
O 0.117 0.262 0.520
O 0.424 0.494 0.980
O 0.502 0.529 0.922
O 0.158 0.966 0.949
O 0.245 0.961 0.159
O 0.559 0.710 0.203
O 0.574 0.004 0.317
O 0.329 0.769 0.374
O 0.363 0.504 0.458
O 0.655 0.758 0.532
O 0.504 0.197 0.938
O 0.491 0.181 0.009
O 0.442 0.797 0.048
O 0.221 0.507 0.143
O 0.501 0.209 0.200
O 0.566 0.499 0.313
O 0.336 0.249 0.369
O 0.375 0.003 0.479
O 0.659 0.264 0.526
O 0.944 0.323 0.027
O 0.900 0.428 0.998
O 0.044 0.033 0.986
Li has 3 or 4 O at 1.81–2.19 Å; Pb has 3 to 6 O at 2.03–2.35 Å; O–O contacts of 1.21 Å.
By those neighbours, the Li polyhedra share corners with one another and form chains; the Pb polyhedra share corners and edges with one another and form sheets; no two Xe share an anion. All the bonds between cations and anions together form isolated groups and sheets.

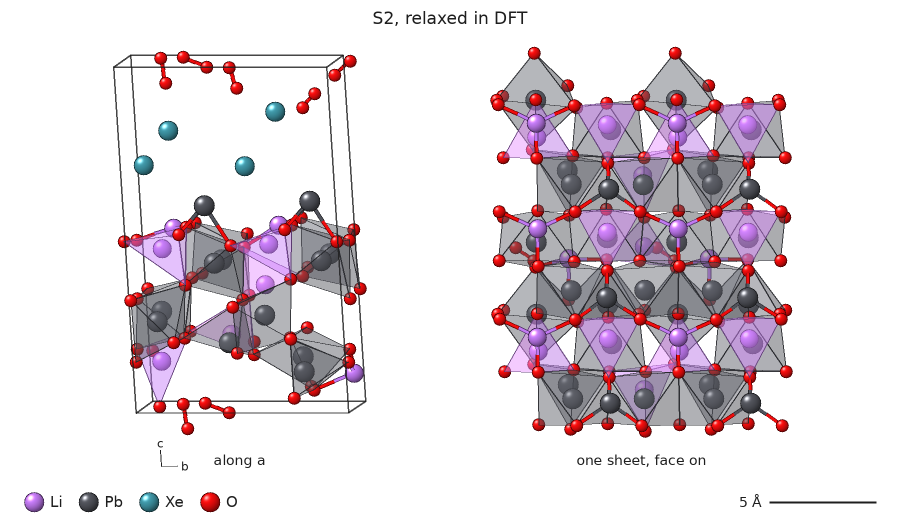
S2, relaxed in DFT, seen along a (left) and as one sheet, face on (right), with its conventional cell outlined. Polyhedra are drawn round Li and Pb where four to nine neighbours enclose it.

Volume 18.01 Å³/atom. Energy +5.7 meV/atom above DFT's lowest, where the learned potential had 0.0 above its own lowest of these.
On the final k-mesh, 4×3×2, the largest force is 0.036 eV/Å.
The gap is 1.05 eV, and the smallest direct one 1.07 eV.
The valence top lies at k = (-0.250, 0.333, 0.500) in the calculated cell's axes in the up spin, and is 83% O p, 6% Pb s and 6% Pb p. Its inverse masses along x, y and z are 0.20, 0.03 and 0.10 per electron mass.
The conduction bottom lies at k = (0.000, 0.000, 0.500) in the calculated cell's axes in the up spin, and is 55% O p, 29% Pb s and 8% O s. Its inverse masses along x, y and z are 2.24, 1.85 and 0.28 per electron mass.
The net moment's size is 10.00 μB for the 60 atoms, with O 0.00 to 0.90 in the atoms' spheres.
The relaxation and the bands in r²SCAN+rVV10 took 22440 s on 16 CPU cores (AMD EPYC).
The density of states per eV and atom, smeared by 0.1 eV, against the energy in eV from the valence top. An orbital's share counts only what lies in the atoms' spheres. Energies with no states are left out. Columns: total, O p, Xe p, Pb s, Pb p, up, down.
-8.0: 0.33 0.27 0.00 0.00 0.00 0.33 0.00
-7.8: 0.26 0.18 0.00 0.03 0.00 0.17 0.09
-7.6: 0.29 0.14 0.00 0.08 0.00 0.10 0.19
-7.4: 0.20 0.06 0.00 0.08 0.00 0.09 0.11
-7.2: 0.21 0.07 0.00 0.08 0.00 0.10 0.12
-7.0: 0.28 0.14 0.00 0.06 0.00 0.07 0.20
-6.8: 0.29 0.12 0.00 0.09 0.00 0.10 0.19
-6.6: 0.26 0.10 0.00 0.09 0.00 0.10 0.17
-6.4: 0.36 0.15 0.00 0.10 0.00 0.11 0.25
-6.2: 0.19 0.08 0.00 0.05 0.00 0.06 0.13
-6.0: 0.16 0.07 0.00 0.04 0.00 0.05 0.11
-5.8: 0.29 0.14 0.00 0.06 0.00 0.07 0.22
-5.6: 0.35 0.21 0.00 0.04 0.00 0.05 0.30
-5.4: 0.12 0.08 0.00 0.01 0.00 0.01 0.11
-5.2: 0.05 0.02 0.00 0.02 0.00 0.02 0.03
-5.0: 0.06 0.02 0.00 0.02 0.00 0.03 0.03
-4.8: 0.02 0.01 0.00 0.01 0.00 0.01 0.01
-4.2: 0.12 0.06 0.00 0.00 0.02 0.06 0.06
-4.0: 0.29 0.15 0.00 0.00 0.04 0.15 0.15
-3.8: 0.28 0.14 0.00 0.00 0.04 0.14 0.14
-3.6: 0.32 0.17 0.01 0.00 0.04 0.16 0.16
-3.4: 0.54 0.22 0.08 0.01 0.05 0.28 0.27
-3.2: 0.69 0.21 0.20 0.00 0.05 0.35 0.34
-3.0: 0.74 0.21 0.24 0.00 0.04 0.37 0.37
-2.8: 0.67 0.21 0.20 0.00 0.04 0.33 0.34
-2.6: 0.65 0.23 0.18 0.00 0.04 0.33 0.33
-2.4: 0.66 0.23 0.19 0.00 0.04 0.34 0.32
-2.2: 0.66 0.28 0.15 0.00 0.03 0.34 0.32
-2.0: 0.69 0.43 0.03 0.00 0.03 0.42 0.27
-1.8: 0.63 0.40 0.01 0.00 0.02 0.37 0.26
-1.6: 0.67 0.43 0.01 0.01 0.03 0.35 0.32
-1.4: 0.85 0.57 0.01 0.01 0.03 0.52 0.33
-1.2: 0.99 0.69 0.01 0.01 0.02 0.60 0.39
-1.0: 0.90 0.62 0.01 0.01 0.02 0.48 0.42
-0.8: 0.95 0.66 0.00 0.01 0.01 0.48 0.47
-0.6: 1.02 0.72 0.00 0.00 0.01 0.51 0.51
-0.4: 1.01 0.72 0.00 0.01 0.01 0.51 0.50
-0.2: 0.62 0.43 0.00 0.01 0.01 0.31 0.31
0.0: 0.20 0.13 0.00 0.01 0.01 0.10 0.10
0.2: 0.01 0.01 0.00 0.00 0.00 0.01 0.01
1.0: 0.01 0.01 0.00 0.00 0.00 0.00 0.01
1.2: 0.10 0.07 0.00 0.00 0.00 0.01 0.09
1.4: 0.21 0.15 0.00 0.01 0.00 0.02 0.19
1.6: 0.11 0.07 0.00 0.01 0.00 0.02 0.09
1.8: 0.07 0.04 0.00 0.01 0.00 0.01 0.05
2.0: 0.25 0.17 0.00 0.01 0.00 0.02 0.23
2.2: 0.28 0.19 0.00 0.02 0.00 0.03 0.24
2.4: 0.08 0.05 0.00 0.01 0.00 0.01 0.07
2.6: 0.07 0.03 0.00 0.02 0.00 0.04 0.04
2.8: 0.13 0.06 0.00 0.04 0.00 0.07 0.07
3.0: 0.12 0.06 0.00 0.04 0.00 0.06 0.06
3.2: 0.18 0.09 0.00 0.06 0.00 0.09 0.09
3.4: 0.15 0.07 0.00 0.06 0.00 0.07 0.08
3.6: 0.19 0.09 0.00 0.07 0.01 0.10 0.09
3.8: 0.17 0.07 0.00 0.06 0.01 0.08 0.08
4.0: 0.19 0.08 0.00 0.07 0.01 0.10 0.10
4.2: 0.19 0.07 0.00 0.06 0.01 0.10 0.10
4.4: 0.15 0.04 0.00 0.03 0.02 0.07 0.07
4.6: 0.02 0.00 0.00 0.00 0.00 0.01 0.01
4.8: 0.07 0.01 0.00 0.00 0.02 0.04 0.03
5.0: 0.10 0.01 0.00 0.00 0.02 0.05 0.05
5.2: 0.12 0.01 0.00 0.00 0.03 0.06 0.06
5.4: 0.16 0.01 0.00 0.00 0.04 0.08 0.08
5.6: 0.06 0.01 0.00 0.00 0.01 0.03 0.03
5.8: 0.03 0.00 0.00 0.00 0.00 0.02 0.01
6.0: 0.14 0.02 0.00 0.01 0.02 0.09 0.05
6.2: 0.22 0.03 0.00 0.01 0.03 0.10 0.12
6.4: 0.16 0.02 0.00 0.01 0.03 0.08 0.09
6.6: 0.17 0.02 0.00 0.01 0.03 0.10 0.06
6.8: 0.25 0.03 0.00 0.01 0.04 0.13 0.12
7.0: 0.27 0.03 0.00 0.01 0.04 0.14 0.13
7.2: 0.32 0.03 0.00 0.01 0.04 0.17 0.15
7.4: 0.32 0.03 0.00 0.01 0.04 0.15 0.17
7.6: 0.30 0.03 0.00 0.01 0.04 0.15 0.15
7.8: 0.35 0.04 0.00 0.01 0.04 0.19 0.16
8.0: 0.40 0.04 0.00 0.01 0.05 0.20 0.20
8.2: 0.43 0.04 0.01 0.01 0.05 0.21 0.22
8.4: 0.44 0.05 0.01 0.01 0.05 0.22 0.22
8.6: 0.44 0.05 0.01 0.01 0.06 0.22 0.22
8.8: 0.46 0.05 0.01 0.01 0.06 0.22 0.23
9.0: 0.44 0.05 0.01 0.01 0.06 0.22 0.22
9.2: 0.39 0.05 0.00 0.01 0.05 0.19 0.20
9.4: 0.38 0.05 0.00 0.01 0.05 0.20 0.18
9.6: 0.40 0.05 0.00 0.01 0.05 0.21 0.19
9.8: 0.39 0.06 0.00 0.01 0.05 0.20 0.19

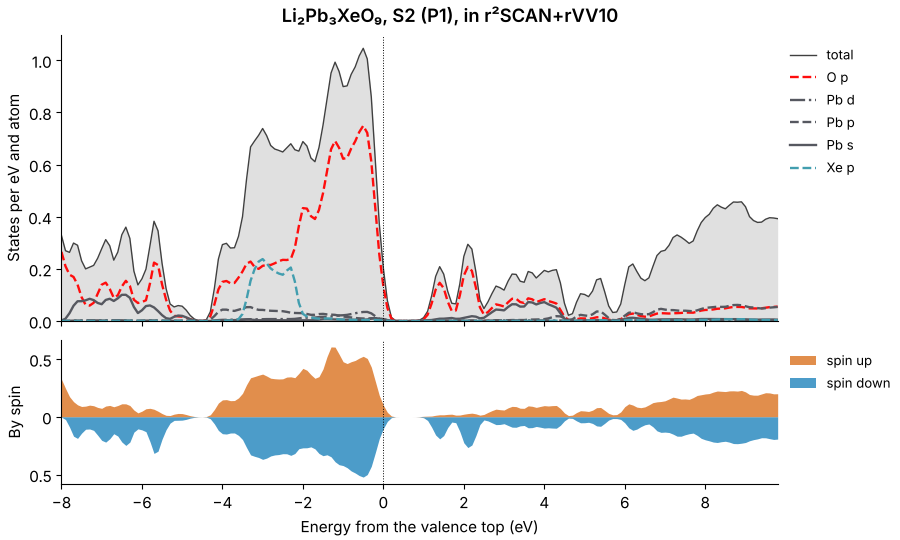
Density of states of S2, smeared by 0.1 eV. The gap on the k-mesh is 1.05 eV. The valence top has most weight on O p, and the conduction bottom on O p. No bands along a path were calculated for this cell of 60 atoms.

S3, an ordered state, has 60 atoms in the cell that was calculated.
Its relaxation, from the learned potential's structure, with the volume in Å³/atom, the pressure in GPa, the largest force in eV/Å and the energy in meV/atom above the last step's:
18.312 +1.80 0.444 +4.24
18.592 +1.52 0.425 +4.23
18.453 +0.78 0.219 +1.52
18.310 +0.43 0.115 +0.72
18.192 +0.07 0.078 +0.41
18.158 -0.18 0.059 +0.35
18.129 -0.12 0.067 +0.23
18.103 -0.02 0.065 +0.15
18.067 +0.01 0.100 +0.12
18.016 +0.01 0.144 +0.08
18.025 -0.05 0.140 +0.05
18.038 -0.11 0.084 +0.03
18.027 -0.02 0.031 0.00
Relaxed:
P1; a 6.631, b 10.098, c 16.247, α 95.8, β 92.2, γ 90.3
Li 0.192 0.674 0.341
Li 0.702 0.754 0.479
Li 0.389 0.064 0.092
Li 0.702 0.248 0.464
Li 0.206 0.768 0.515
Li 0.929 0.471 0.188
Li 0.933 0.124 0.110
Li 0.207 0.272 0.507
Pb 0.707 0.698 0.272
Pb 0.958 0.972 0.424
Pb 0.167 0.813 0.132
Pb 0.681 0.188 0.251
Pb 0.950 0.464 0.408
Pb 0.720 0.468 0.592
Pb 0.712 0.968 0.603
Pb 0.439 0.970 0.422
Pb 0.670 0.853 0.106
Pb 0.175 0.171 0.265
Pb 0.443 0.464 0.414
Pb 0.391 0.490 0.180
Xe 0.265 0.551 0.927
Xe 0.221 0.641 0.683
Xe 0.750 0.335 0.814
Xe 0.233 0.173 0.690
O 0.666 0.067 0.132
O 0.896 0.823 0.208
O 0.916 0.094 0.322
O 0.693 0.839 0.376
O 0.704 0.574 0.475
O 0.938 0.854 0.528
O 0.745 0.721 0.864
O 0.688 0.730 0.793
O 0.927 0.819 0.038
O 0.679 0.551 0.159
O 0.939 0.277 0.199
O 0.948 0.573 0.304
O 0.685 0.340 0.358
O 0.702 0.074 0.486
O 0.938 0.354 0.514
O 0.621 0.324 0.023
O 0.803 0.327 0.030
O 0.593 0.022 0.917
O 0.161 0.035 0.155
O 0.463 0.790 0.198
O 0.450 0.088 0.312
O 0.192 0.853 0.368
O 0.202 0.593 0.452
O 0.476 0.853 0.528
O 0.069 0.920 0.821
O 0.160 0.897 0.884
O 0.389 0.867 0.043
O 0.141 0.580 0.137
O 0.406 0.285 0.193
O 0.440 0.580 0.306
O 0.195 0.334 0.363
O 0.206 0.093 0.472
O 0.479 0.353 0.518
O 0.207 0.189 0.003
O 0.194 0.192 0.928
O 0.767 0.044 0.938
Li has 3 or 4 O at 1.82–2.06 Å; Pb has 3 to 6 O at 2.03–2.37 Å; O–O contacts of 1.21 Å.
By those neighbours, the Li polyhedra share corners with one another and form chains; the Pb polyhedra share corners and edges with one another and form sheets; no two Xe share an anion. All the bonds between cations and anions together form isolated groups and sheets.

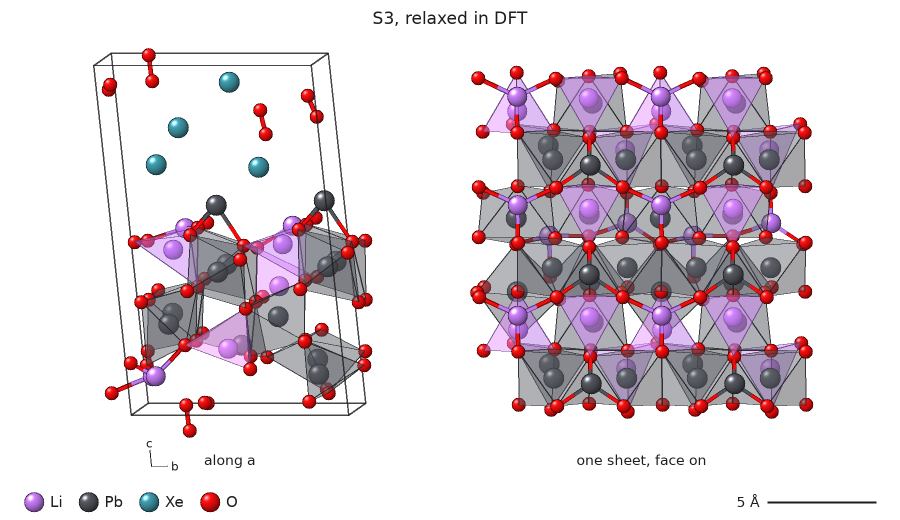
S3, relaxed in DFT, seen along a (left) and as one sheet, face on (right), with its conventional cell outlined. Polyhedra are drawn round Li and Pb where four to nine neighbours enclose it.

Volume 18.03 Å³/atom. Energy +6.5 meV/atom above DFT's lowest, where the learned potential had +0.1 above its own lowest of these.
On the final k-mesh, 4×3×2, the largest force is 0.035 eV/Å.
The gap is 1.03 eV, and the smallest direct one 1.05 eV.
The valence top lies at k = (0.250, 0.333, 0.000) in the calculated cell's axes in the down spin, and is 84% O p, 6% Pb s and 6% Pb p. Its inverse masses along x, y and z are 0.19, 0.03 and 0.04 per electron mass.
The conduction bottom lies at k = (0.000, 0.333, 0.000) in the calculated cell's axes in the down spin, and is 97% O p. Its inverse masses along x, y and z are 0.23, -0.01 and 0.00 per electron mass.
The net moment's size is 10.00 μB for the 60 atoms, with O 0.00 to 0.91 in the atoms' spheres.
The relaxation and the bands in r²SCAN+rVV10 took 33434 s on 16 CPU cores (AMD EPYC).
The density of states per eV and atom, smeared by 0.1 eV, against the energy in eV from the valence top. An orbital's share counts only what lies in the atoms' spheres. Energies with no states are left out. Columns: total, O p, Xe p, Pb s, Pb p, up, down.
-8.0: 0.22 0.17 0.00 0.00 0.00 0.17 0.04
-7.8: 0.28 0.19 0.00 0.03 0.00 0.20 0.08
-7.6: 0.26 0.12 0.00 0.07 0.00 0.14 0.12
-7.4: 0.24 0.09 0.00 0.08 0.00 0.09 0.15
-7.2: 0.26 0.11 0.00 0.08 0.00 0.10 0.16
-7.0: 0.20 0.08 0.00 0.07 0.00 0.07 0.13
-6.8: 0.28 0.12 0.00 0.08 0.00 0.10 0.18
-6.6: 0.31 0.14 0.00 0.08 0.00 0.10 0.22
-6.4: 0.33 0.13 0.00 0.10 0.00 0.11 0.22
-6.2: 0.25 0.12 0.00 0.06 0.00 0.06 0.19
-6.0: 0.20 0.10 0.00 0.04 0.00 0.05 0.15
-5.8: 0.30 0.15 0.00 0.06 0.00 0.08 0.22
-5.6: 0.19 0.09 0.00 0.04 0.00 0.05 0.14
-5.4: 0.15 0.10 0.00 0.01 0.00 0.01 0.14
-5.2: 0.10 0.05 0.00 0.02 0.00 0.02 0.07
-5.0: 0.06 0.02 0.00 0.02 0.00 0.03 0.03
-4.8: 0.02 0.01 0.00 0.01 0.00 0.01 0.01
-4.2: 0.12 0.06 0.00 0.00 0.02 0.06 0.06
-4.0: 0.29 0.15 0.00 0.00 0.04 0.15 0.15
-3.8: 0.28 0.15 0.00 0.00 0.04 0.14 0.14
-3.6: 0.32 0.16 0.01 0.00 0.04 0.16 0.16
-3.4: 0.53 0.22 0.07 0.01 0.05 0.27 0.26
-3.2: 0.61 0.21 0.15 0.00 0.05 0.31 0.30
-3.0: 0.75 0.21 0.24 0.00 0.04 0.38 0.37
-2.8: 0.72 0.21 0.24 0.00 0.04 0.36 0.36
-2.6: 0.69 0.23 0.21 0.00 0.04 0.34 0.35
-2.4: 0.60 0.26 0.12 0.00 0.04 0.32 0.28
-2.2: 0.76 0.32 0.19 0.00 0.03 0.42 0.34
-2.0: 0.61 0.34 0.06 0.00 0.03 0.33 0.28
-1.8: 0.65 0.42 0.01 0.00 0.03 0.38 0.27
-1.6: 0.73 0.48 0.01 0.01 0.03 0.42 0.31
-1.4: 0.80 0.53 0.01 0.01 0.03 0.47 0.32
-1.2: 0.94 0.64 0.01 0.01 0.02 0.55 0.38
-1.0: 0.91 0.63 0.01 0.01 0.02 0.49 0.42
-0.8: 0.94 0.65 0.01 0.01 0.01 0.47 0.47
-0.6: 1.01 0.72 0.01 0.00 0.01 0.51 0.50
-0.4: 1.01 0.73 0.00 0.01 0.01 0.51 0.51
-0.2: 0.66 0.47 0.00 0.01 0.01 0.33 0.33
0.0: 0.22 0.14 0.00 0.01 0.01 0.11 0.11
0.2: 0.01 0.01 0.00 0.00 0.00 0.01 0.01
1.0: 0.07 0.05 0.00 0.00 0.00 0.00 0.06
1.2: 0.11 0.08 0.00 0.00 0.00 0.01 0.10
1.4: 0.09 0.06 0.00 0.01 0.00 0.02 0.08
1.6: 0.14 0.09 0.00 0.01 0.00 0.02 0.12
1.8: 0.15 0.11 0.00 0.01 0.00 0.02 0.14
2.0: 0.22 0.15 0.00 0.01 0.00 0.02 0.20
2.2: 0.21 0.14 0.00 0.02 0.00 0.03 0.18
2.4: 0.11 0.07 0.00 0.01 0.00 0.02 0.09
2.6: 0.07 0.03 0.00 0.02 0.00 0.04 0.03
2.8: 0.13 0.06 0.00 0.04 0.00 0.06 0.06
3.0: 0.11 0.05 0.00 0.04 0.00 0.06 0.06
3.2: 0.18 0.08 0.00 0.06 0.00 0.09 0.09
3.4: 0.16 0.08 0.00 0.06 0.00 0.08 0.08
3.6: 0.19 0.09 0.00 0.07 0.01 0.09 0.09
3.8: 0.16 0.07 0.00 0.06 0.01 0.08 0.08
4.0: 0.20 0.08 0.00 0.07 0.01 0.10 0.10
4.2: 0.19 0.07 0.00 0.06 0.01 0.10 0.10
4.4: 0.16 0.05 0.00 0.03 0.02 0.08 0.08
4.6: 0.03 0.01 0.00 0.00 0.00 0.01 0.01
4.8: 0.06 0.01 0.00 0.00 0.02 0.03 0.03
5.0: 0.09 0.01 0.00 0.00 0.02 0.05 0.05
5.2: 0.10 0.01 0.00 0.00 0.02 0.05 0.05
5.4: 0.16 0.02 0.00 0.00 0.04 0.08 0.08
5.6: 0.08 0.01 0.00 0.00 0.02 0.04 0.04
5.8: 0.04 0.00 0.00 0.00 0.00 0.02 0.01
6.0: 0.14 0.02 0.00 0.01 0.02 0.09 0.05
6.2: 0.20 0.02 0.00 0.01 0.03 0.09 0.11
6.4: 0.16 0.02 0.00 0.01 0.02 0.08 0.08
6.6: 0.20 0.02 0.00 0.01 0.03 0.11 0.08
6.8: 0.22 0.03 0.00 0.01 0.04 0.10 0.12
7.0: 0.26 0.03 0.00 0.01 0.04 0.15 0.11
7.2: 0.28 0.03 0.00 0.01 0.04 0.15 0.14
7.4: 0.33 0.03 0.00 0.01 0.04 0.18 0.15
7.6: 0.35 0.03 0.00 0.01 0.04 0.17 0.18
7.8: 0.33 0.03 0.00 0.01 0.04 0.17 0.16
8.0: 0.36 0.04 0.00 0.01 0.04 0.18 0.19
8.2: 0.44 0.05 0.01 0.01 0.05 0.24 0.20
8.4: 0.49 0.05 0.01 0.01 0.06 0.24 0.24
8.6: 0.45 0.05 0.01 0.01 0.06 0.22 0.23
8.8: 0.42 0.05 0.01 0.01 0.06 0.21 0.21
9.0: 0.40 0.05 0.01 0.01 0.05 0.21 0.19
9.2: 0.39 0.05 0.00 0.01 0.05 0.19 0.20
9.4: 0.38 0.05 0.00 0.00 0.05 0.20 0.18
9.6: 0.40 0.06 0.00 0.00 0.05 0.21 0.19
9.8: 0.40 0.06 0.00 0.00 0.06 0.19 0.20

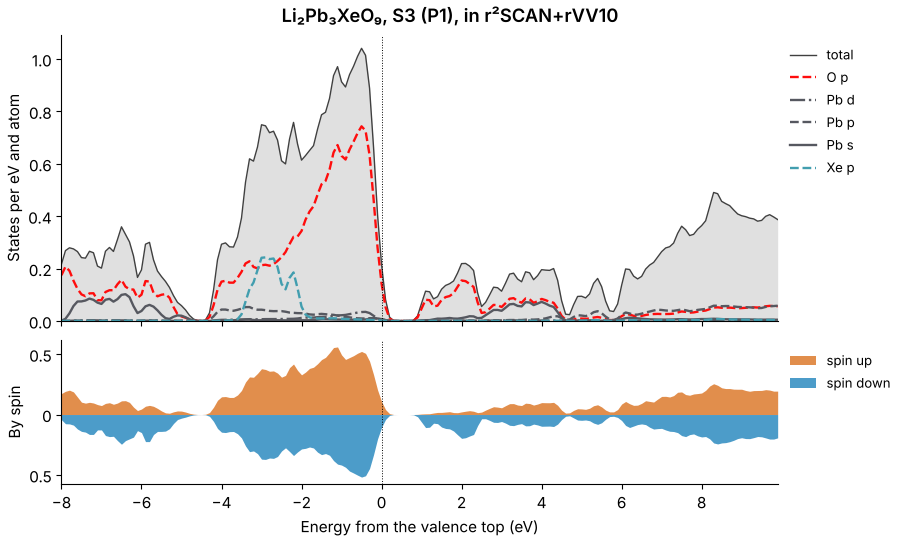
Density of states of S3, smeared by 0.1 eV. The gap on the k-mesh is 1.03 eV. The valence top has most weight on O p, and the conduction bottom on O p. No bands along a path were calculated for this cell of 60 atoms.

S4, an ordered state, has 60 atoms in the cell that was calculated.
Its relaxation, from the learned potential's structure, with the volume in Å³/atom, the pressure in GPa, the largest force in eV/Å and the energy in meV/atom above the last step's:
18.230 +1.82 0.446 +3.96
18.484 +1.55 0.430 +4.05
18.176 +0.73 0.180 +0.88
18.107 +0.12 0.128 +0.34
17.966 -0.09 0.061 +0.16
17.919 -0.10 0.074 +0.08
17.922 +0.01 0.034 0.00
Relaxed:
P1; a 6.631, b 10.076, c 16.184, α 93.0, β 95.2, γ 90.3
Li 0.352 0.667 0.523
Li 0.850 0.657 0.486
Li 0.485 0.997 0.095
Li 0.845 0.153 0.470
Li 0.037 0.396 0.192
Li 0.322 0.588 0.348
Li 0.027 0.057 0.114
Li 0.362 0.173 0.513
Pb 0.830 0.619 0.277
Pb 0.097 0.881 0.432
Pb 0.266 0.742 0.136
Pb 0.797 0.108 0.256
Pb 0.089 0.370 0.412
Pb 0.892 0.363 0.598
Pb 0.863 0.862 0.610
Pb 0.576 0.875 0.426
Pb 0.765 0.783 0.110
Pb 0.293 0.090 0.269
Pb 0.583 0.374 0.421
Pb 0.501 0.417 0.186
Xe 0.976 0.660 0.831
Xe 0.357 0.062 0.697
Xe 0.426 0.526 0.693
Xe 0.870 0.222 0.816
O 0.766 0.996 0.136
O 0.007 0.750 0.213
O 0.043 0.011 0.328
O 0.828 0.750 0.382
O 0.856 0.477 0.480
O 0.088 0.756 0.537
O 0.630 0.925 0.900
O 0.518 0.843 0.864
O 0.011 0.748 0.042
O 0.785 0.480 0.164
O 0.047 0.202 0.203
O 0.075 0.490 0.308
O 0.814 0.252 0.363
O 0.845 0.977 0.492
O 0.093 0.252 0.518
O 0.550 0.507 0.989
O 0.473 0.529 0.921
O 0.156 0.962 0.939
O 0.264 0.964 0.157
O 0.573 0.714 0.203
O 0.573 0.002 0.316
O 0.318 0.765 0.374
O 0.344 0.498 0.458
O 0.624 0.749 0.532
O 0.422 0.215 0.938
O 0.462 0.188 0.009
O 0.474 0.803 0.046
O 0.246 0.510 0.141
O 0.516 0.210 0.199
O 0.567 0.499 0.312
O 0.331 0.247 0.367
O 0.355 0.996 0.480
O 0.634 0.256 0.526
O 0.963 0.328 0.026
O 0.997 0.428 0.992
O 0.051 0.031 0.980
Li has 3 or 4 O at 1.81–2.19 Å; Pb has 3 to 6 O at 2.03–2.35 Å; O–O contacts of 1.21 Å.
By those neighbours, the Li polyhedra share corners with one another and form chains; the Pb polyhedra share corners and edges with one another and form sheets; no two Xe share an anion. All the bonds between cations and anions together form isolated groups and sheets.

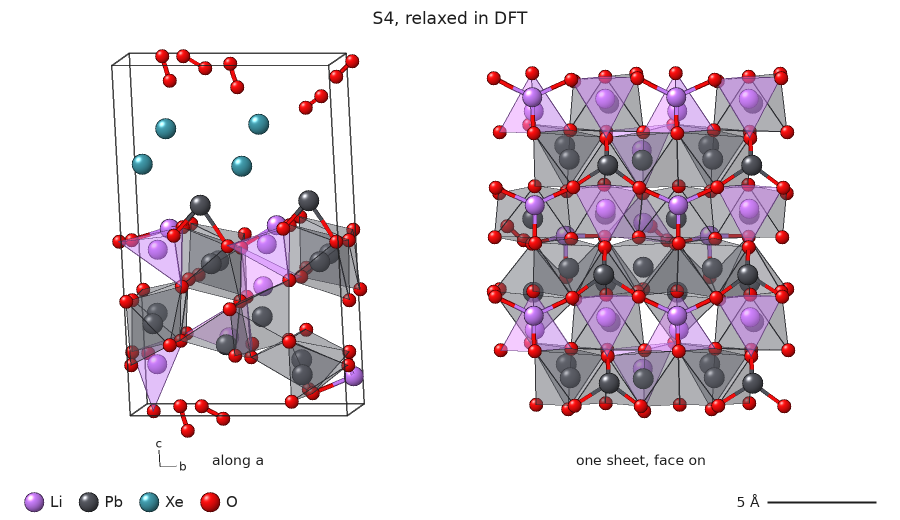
S4, relaxed in DFT, seen along a (left) and as one sheet, face on (right), with its conventional cell outlined. Polyhedra are drawn round Li and Pb where four to nine neighbours enclose it.

Volume 17.92 Å³/atom. Energy +5.9 meV/atom above DFT's lowest, where the learned potential had +0.2 above its own lowest of these.
On the final k-mesh, 4×3×2, the largest force is 0.036 eV/Å.
The gap is 1.05 eV, and the smallest direct one 1.07 eV.
The valence top lies at k = (-0.250, 0.333, 0.500) in the calculated cell's axes in the up spin, and is 83% O p, 6% Pb s and 6% Pb p. Its inverse masses along x, y and z are 0.20, 0.03 and 0.13 per electron mass.
The conduction bottom lies at k = (0.000, 0.000, 0.500) in the calculated cell's axes in the up spin, and is 55% O p, 29% Pb s and 8% O s. Its inverse masses along x, y and z are 2.24, 1.85 and 0.27 per electron mass.
The net moment's size is 10.00 μB for the 60 atoms, with O 0.00 to 0.91 in the atoms' spheres.
The relaxation and the bands in r²SCAN+rVV10 took 18413 s on 16 CPU cores (AMD EPYC).
The density of states per eV and atom, smeared by 0.1 eV, against the energy in eV from the valence top. An orbital's share counts only what lies in the atoms' spheres. Energies with no states are left out. Columns: total, O p, Xe p, Pb s, Pb p, up, down.
-8.0: 0.31 0.25 0.00 0.00 0.00 0.30 0.01
-7.8: 0.25 0.17 0.00 0.03 0.00 0.14 0.11
-7.6: 0.25 0.11 0.00 0.08 0.00 0.09 0.16
-7.4: 0.20 0.06 0.00 0.08 0.00 0.10 0.11
-7.2: 0.22 0.08 0.00 0.08 0.00 0.10 0.13
-7.0: 0.28 0.14 0.00 0.06 0.00 0.07 0.21
-6.8: 0.30 0.13 0.00 0.08 0.00 0.10 0.20
-6.6: 0.29 0.12 0.00 0.09 0.00 0.10 0.19
-6.4: 0.31 0.11 0.00 0.10 0.00 0.11 0.19
-6.2: 0.17 0.07 0.00 0.05 0.00 0.06 0.12
-6.0: 0.18 0.09 0.00 0.04 0.00 0.05 0.13
-5.8: 0.34 0.18 0.00 0.06 0.00 0.07 0.26
-5.6: 0.33 0.20 0.00 0.04 0.00 0.05 0.28
-5.4: 0.10 0.06 0.00 0.01 0.00 0.01 0.08
-5.2: 0.05 0.02 0.00 0.02 0.00 0.02 0.02
-5.0: 0.06 0.02 0.00 0.02 0.00 0.03 0.03
-4.8: 0.02 0.01 0.00 0.01 0.00 0.01 0.01
-4.4: 0.01 0.00 0.00 0.00 0.00 0.00 0.00
-4.2: 0.13 0.07 0.00 0.00 0.02 0.07 0.06
-4.0: 0.30 0.15 0.00 0.00 0.04 0.15 0.15
-3.8: 0.28 0.14 0.00 0.00 0.04 0.14 0.14
-3.6: 0.34 0.17 0.01 0.00 0.04 0.17 0.17
-3.4: 0.59 0.22 0.11 0.01 0.05 0.30 0.29
-3.2: 0.69 0.21 0.20 0.00 0.05 0.35 0.34
-3.0: 0.70 0.21 0.22 0.00 0.04 0.35 0.35
-2.8: 0.66 0.22 0.19 0.00 0.04 0.33 0.33
-2.6: 0.69 0.23 0.20 0.00 0.04 0.35 0.34
-2.4: 0.71 0.24 0.22 0.00 0.04 0.36 0.35
-2.2: 0.64 0.32 0.11 0.00 0.03 0.37 0.28
-2.0: 0.62 0.39 0.02 0.00 0.03 0.36 0.26
-1.8: 0.62 0.40 0.01 0.00 0.02 0.36 0.26
-1.6: 0.67 0.43 0.01 0.01 0.03 0.36 0.32
-1.4: 0.89 0.61 0.01 0.01 0.03 0.56 0.33
-1.2: 0.95 0.66 0.01 0.01 0.02 0.57 0.39
-1.0: 0.89 0.61 0.01 0.01 0.02 0.46 0.43
-0.8: 0.94 0.66 0.00 0.01 0.01 0.47 0.47
-0.6: 1.01 0.72 0.00 0.00 0.01 0.51 0.50
-0.4: 1.01 0.72 0.00 0.01 0.01 0.51 0.50
-0.2: 0.62 0.44 0.00 0.01 0.01 0.31 0.31
0.0: 0.20 0.13 0.00 0.01 0.01 0.10 0.10
0.2: 0.01 0.01 0.00 0.00 0.00 0.01 0.01
1.0: 0.04 0.03 0.00 0.00 0.00 0.00 0.04
1.2: 0.13 0.09 0.00 0.00 0.00 0.01 0.12
1.4: 0.14 0.10 0.00 0.01 0.00 0.02 0.12
1.6: 0.12 0.08 0.00 0.01 0.00 0.02 0.10
1.8: 0.09 0.06 0.00 0.01 0.00 0.01 0.08
2.0: 0.26 0.18 0.00 0.01 0.00 0.02 0.24
2.2: 0.26 0.18 0.00 0.02 0.00 0.03 0.23
2.4: 0.06 0.04 0.00 0.01 0.00 0.01 0.04
2.6: 0.07 0.03 0.00 0.02 0.00 0.04 0.03
2.8: 0.13 0.06 0.00 0.04 0.00 0.07 0.07
3.0: 0.12 0.05 0.00 0.04 0.00 0.06 0.06
3.2: 0.18 0.08 0.00 0.06 0.00 0.09 0.09
3.4: 0.16 0.08 0.00 0.06 0.00 0.08 0.08
3.6: 0.19 0.09 0.00 0.07 0.01 0.09 0.09
3.8: 0.17 0.07 0.00 0.06 0.01 0.08 0.08
4.0: 0.19 0.08 0.00 0.07 0.01 0.10 0.10
4.2: 0.19 0.07 0.00 0.06 0.01 0.10 0.10
4.4: 0.15 0.04 0.00 0.03 0.02 0.07 0.07
4.6: 0.03 0.00 0.00 0.00 0.01 0.01 0.01
4.8: 0.07 0.01 0.00 0.00 0.02 0.04 0.03
5.0: 0.10 0.01 0.00 0.00 0.02 0.05 0.05
5.2: 0.12 0.01 0.00 0.00 0.03 0.06 0.06
5.4: 0.17 0.02 0.00 0.00 0.04 0.08 0.08
5.6: 0.05 0.00 0.00 0.00 0.01 0.03 0.02
5.8: 0.03 0.00 0.00 0.00 0.00 0.02 0.01
6.0: 0.13 0.01 0.00 0.01 0.02 0.08 0.05
6.2: 0.23 0.03 0.00 0.01 0.04 0.11 0.12
6.4: 0.17 0.02 0.00 0.01 0.03 0.08 0.09
6.6: 0.15 0.02 0.00 0.00 0.02 0.09 0.06
6.8: 0.24 0.03 0.00 0.01 0.04 0.13 0.11
7.0: 0.27 0.03 0.00 0.01 0.04 0.14 0.13
7.2: 0.33 0.03 0.00 0.01 0.05 0.17 0.16
7.4: 0.32 0.03 0.00 0.01 0.04 0.16 0.16
7.6: 0.31 0.03 0.00 0.01 0.04 0.16 0.16
7.8: 0.34 0.04 0.00 0.01 0.04 0.18 0.16
8.0: 0.39 0.04 0.00 0.01 0.05 0.20 0.19
8.2: 0.44 0.05 0.00 0.01 0.05 0.22 0.22
8.4: 0.44 0.05 0.01 0.01 0.05 0.22 0.21
8.6: 0.45 0.05 0.01 0.01 0.06 0.23 0.22
8.8: 0.46 0.05 0.01 0.01 0.06 0.23 0.23
9.0: 0.43 0.05 0.01 0.01 0.06 0.21 0.22
9.2: 0.42 0.05 0.01 0.01 0.05 0.21 0.21
9.4: 0.38 0.05 0.00 0.01 0.05 0.19 0.19
9.6: 0.40 0.05 0.00 0.01 0.05 0.20 0.20
9.8: 0.39 0.06 0.00 0.01 0.06 0.19 0.20

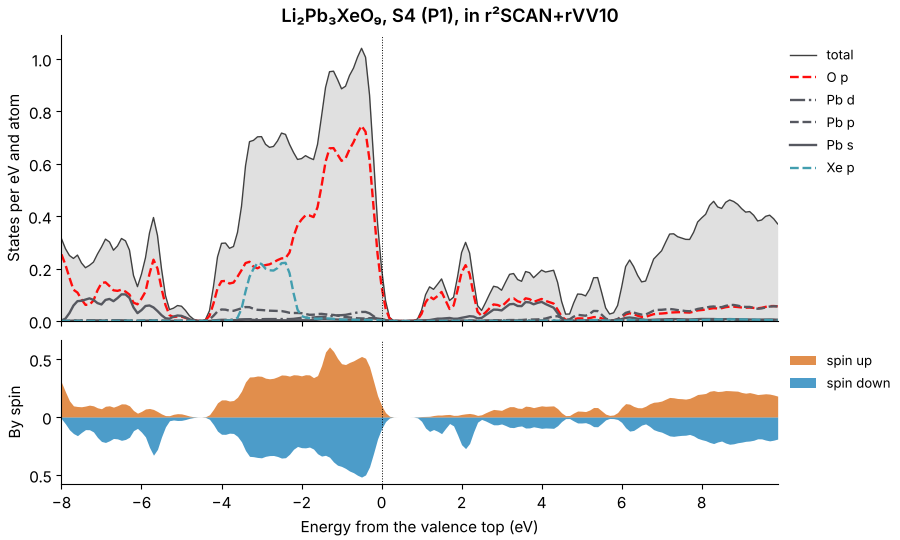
Density of states of S4, smeared by 0.1 eV. The gap on the k-mesh is 1.05 eV. The valence top has most weight on O p, and the conduction bottom on O p. No bands along a path were calculated for this cell of 60 atoms.

S410, an ordered state, has 30 atoms in the cell that was calculated.
Relaxed:
P1; a 5.330, b 7.084, c 15.354, α 101.3, β 94.6, γ 98.9
Li 0.227 0.659 0.922
Li 0.009 0.306 0.938
Li 0.076 0.624 0.070
Li 0.293 0.977 0.055
Pb 0.983 0.279 0.174
Pb 0.319 0.004 0.819
Pb 0.665 0.813 0.179
Pb 0.759 0.900 0.976
Pb 0.638 0.468 0.813
Pb 0.543 0.382 0.016
Xe 0.133 0.477 0.617
Xe 0.588 0.535 0.392
O 0.246 0.996 0.575
O 0.716 0.830 0.631
O 0.259 0.010 0.332
O 0.700 0.073 0.480
O 0.516 0.751 0.854
O 0.132 0.932 0.933
O 0.624 0.137 0.082
O 0.788 0.531 0.139
O 0.854 0.556 0.950
O 0.678 0.146 0.911
O 0.171 0.350 0.060
O 0.448 0.726 0.043
O 0.145 0.842 0.313
O 0.812 0.096 0.416
O 0.767 0.987 0.683
O 0.176 0.869 0.509
O 0.314 0.368 0.886
O 0.988 0.914 0.106
Li has 4 or 5 O at 1.89–2.16 Å; Pb has 3 to 7 O at 2.14–2.60 Å; O–O contacts of 1.21 Å.
By those neighbours, the Li polyhedra share edges with one another and form isolated groups; the Pb polyhedra share corners and edges with one another and form sheets; no two Xe share an anion. All the bonds between cations and anions together form isolated groups and sheets.
Volume 18.60 Å³/atom. Energy +9.9 meV/atom above DFT's lowest, where the learned potential had +19.7 above its own lowest of these.
On the final k-mesh, 5×4×2, the largest force is 0.035 eV/Å.
The gap is 0.88 eV, and the smallest direct one 0.90 eV.
The valence top lies at R_2 in the up spin, and is 80% O p, 11% Pb s and 5% Pb p. Its inverse masses along x, y and z are 0.03, 0.74 and 0.00 per electron mass.
The conduction bottom lies at T_2 in the down spin, and is 96% O p. Its inverse masses along x, y and z are 0.21, 0.03 and 0.04 per electron mass.
The net moment's size is 8.00 μB for the 30 atoms, with O 0.00 to 0.87 in the atoms' spheres.
The relaxation and the bands in r²SCAN+rVV10 took 10023 s on 16 CPU cores (AMD EPYC).

S47, an ordered state, has 60 atoms in the cell that was calculated.
Its relaxation, from the learned potential's structure, with the volume in Å³/atom, the pressure in GPa, the largest force in eV/Å and the energy in meV/atom above the last step's:
18.951 +1.56 0.502 +5.23
18.698 +1.78 0.496 +5.25
18.827 +0.90 0.257 +2.64
18.739 +0.13 0.122 +1.23
18.613 -0.10 0.122 +0.99
18.553 -0.18 0.110 +0.85
18.511 -0.16 0.110 +0.69
18.461 -0.14 0.180 +0.46
18.323 +0.04 0.245 +0.30
18.320 +0.11 0.143 +0.28
18.248 -0.14 0.144 +0.52
18.348 -0.09 0.163 +0.16
18.280 -0.13 0.267 +0.06
18.258 0.00 0.093 +0.01
18.258 +0.01 0.094 +0.05
18.499 -0.19 0.096 +0.15
18.272 -0.04 0.027 0.00
The relaxation didn't finish. Its last structure:
P1; a 6.736, b 10.232, c 16.071, α 97.0, β 94.2, γ 90.8
Li 0.934 0.422 0.664
Li 0.420 0.332 0.537
Li 0.694 0.453 0.902
Li 0.422 0.832 0.537
Li 0.722 0.614 0.794
Li 0.915 0.315 0.489
Li 0.773 0.963 0.890
Li 0.915 0.813 0.509
Pb 0.447 0.393 0.742
Pb 0.682 0.112 0.588
Pb 0.928 0.252 0.800
Pb 0.469 0.886 0.753
Pb 0.680 0.609 0.585
Pb 0.376 0.613 0.408
Pb 0.394 0.120 0.409
Pb 0.172 0.114 0.592
Pb 0.393 0.188 0.909
Pb 0.964 0.903 0.738
Pb 0.178 0.620 0.598
Pb 0.183 0.612 0.856
Xe 0.377 0.816 0.182
Xe 0.824 0.387 0.313
Xe 0.889 0.943 0.323
Xe 0.284 0.241 0.167
O 0.505 0.001 0.869
O 0.630 0.281 0.835
O 0.691 0.000 0.693
O 0.437 0.242 0.639
O 0.404 0.507 0.523
O 0.643 0.232 0.487
O 0.989 0.578 0.157
O 0.858 0.654 0.175
O 0.670 0.751 0.994
O 0.492 0.544 0.846
O 0.752 0.803 0.803
O 0.680 0.498 0.689
O 0.449 0.744 0.641
O 0.415 0.009 0.521
O 0.635 0.721 0.481
O 0.691 0.039 0.049
O 0.792 0.039 0.114
O 0.849 0.361 0.015
O 0.977 0.067 0.845
O 0.241 0.275 0.804
O 0.218 0.994 0.690
O 0.929 0.233 0.662
O 0.929 0.486 0.552
O 0.177 0.229 0.488
O 0.282 0.523 0.026
O 0.455 0.489 0.035
O 0.782 0.659 0.990
O 0.925 0.463 0.841
O 0.204 0.793 0.789
O 0.191 0.510 0.706
O 0.930 0.750 0.629
O 0.919 0.001 0.538
O 0.179 0.729 0.490
O 0.053 0.896 0.981
O 0.218 0.945 0.997
O 0.785 0.328 0.078
Li has 3 or 4 O at 1.83–2.24 Å (uncounted ones from 2.33); Pb has 3 to 6 O at 2.08–2.51 Å; O–O contacts of 1.21–1.23 Å.
By those neighbours, the Li polyhedra share corners and edges with one another and form chains; the Pb polyhedra share corners and edges with one another and form sheets; no two Xe share an anion. All the bonds between cations and anions together form isolated groups and sheets.

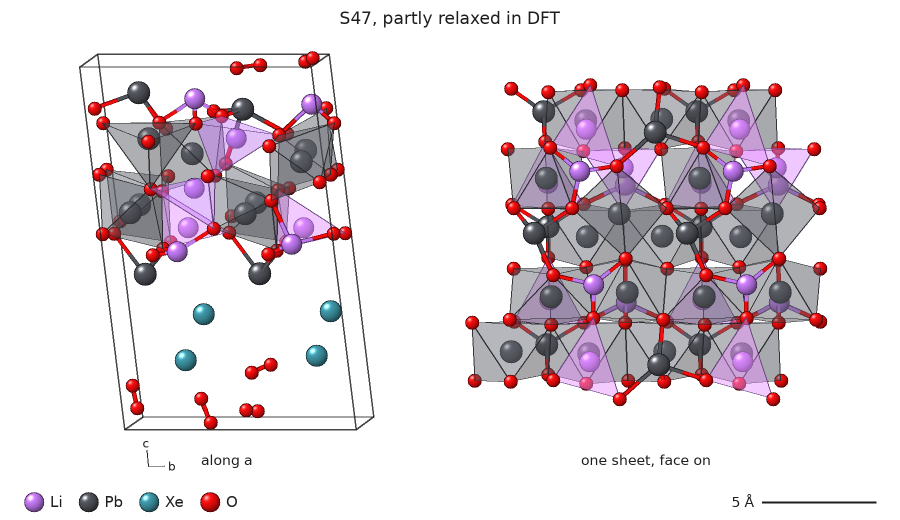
S47, partly relaxed in DFT, seen along a (left) and as one sheet, face on (right), with its conventional cell outlined. Polyhedra are drawn round Li and Pb where four to nine neighbours enclose it.

Volume 18.27 Å³/atom. Energy +0.1 meV/atom above DFT's lowest, where the learned potential had +1.1 above its own lowest of these.
On the final k-mesh, 4×3×2, the largest force is 0.098 eV/Å.
The gap is 0.12 eV, and direct to within 0.005 eV.
The valence top lies at k = (0.500, 0.333, 0.500) in the calculated cell's axes in the down spin, and is 82% O p, 9% Pb s and 4% Pb p. Its inverse masses along x, y and z are 0.70, 0.03 and 0.01 per electron mass.
The conduction bottom lies at k = (0.500, 0.000, 0.000) in the calculated cell's axes in the down spin, and is 91% O p and 4% Pb s. Its inverse masses along x, y and z are 0.56, 0.28 and 0.00 per electron mass.
The net moment's size is 12.00 μB for the 60 atoms, with O 0.00 to 0.88 and Pb 0.00 to 0.07 in the atoms' spheres.
The relaxation and the bands in r²SCAN+rVV10 took 25487 s on 16 CPU cores (Intel(R) Xeon(R) Processor @ 2.80GHz), not counting earlier runs of it.
The density of states per eV and atom, smeared by 0.1 eV, against the energy in eV from the valence top. An orbital's share counts only what lies in the atoms' spheres. Energies with no states are left out. Columns: total, O p, Xe p, Pb s, Pb p, up, down.
-8.0: 0.31 0.12 0.00 0.11 0.00 0.12 0.19
-7.8: 0.20 0.06 0.00 0.08 0.00 0.10 0.11
-7.6: 0.21 0.06 0.00 0.09 0.00 0.09 0.12
-7.4: 0.34 0.15 0.00 0.09 0.00 0.10 0.24
-7.2: 0.38 0.19 0.00 0.08 0.00 0.09 0.29
-7.0: 0.35 0.19 0.00 0.07 0.00 0.08 0.28
-6.8: 0.39 0.21 0.00 0.07 0.00 0.09 0.30
-6.6: 0.22 0.12 0.00 0.04 0.00 0.04 0.18
-6.4: 0.13 0.07 0.00 0.03 0.00 0.03 0.10
-6.2: 0.07 0.02 0.00 0.02 0.00 0.03 0.04
-6.0: 0.02 0.01 0.00 0.01 0.00 0.01 0.01
-5.8: 0.04 0.01 0.00 0.02 0.00 0.02 0.02
-5.6: 0.05 0.01 0.00 0.02 0.00 0.03 0.03
-5.4: 0.02 0.01 0.00 0.01 0.00 0.01 0.01
-5.2: 0.01 0.00 0.00 0.00 0.00 0.00 0.00
-5.0: 0.09 0.04 0.00 0.00 0.01 0.05 0.04
-4.8: 0.22 0.11 0.00 0.00 0.03 0.12 0.11
-4.6: 0.33 0.16 0.01 0.00 0.04 0.16 0.16
-4.4: 0.49 0.16 0.12 0.00 0.04 0.26 0.23
-4.2: 0.78 0.19 0.28 0.01 0.04 0.39 0.38
-4.0: 0.63 0.17 0.21 0.00 0.04 0.31 0.32
-3.8: 0.70 0.19 0.25 0.00 0.04 0.36 0.34
-3.6: 0.80 0.20 0.30 0.00 0.04 0.40 0.40
-3.4: 0.49 0.20 0.10 0.00 0.03 0.23 0.26
-3.2: 0.41 0.24 0.01 0.00 0.03 0.21 0.20
-3.0: 0.56 0.36 0.01 0.00 0.03 0.36 0.20
-2.8: 0.69 0.46 0.01 0.00 0.03 0.47 0.22
-2.6: 0.85 0.57 0.01 0.01 0.03 0.58 0.27
-2.4: 0.76 0.50 0.01 0.01 0.03 0.46 0.31
-2.2: 0.62 0.41 0.00 0.01 0.02 0.36 0.27
-2.0: 0.78 0.52 0.01 0.01 0.03 0.40 0.38
-1.8: 0.85 0.57 0.01 0.01 0.02 0.43 0.42
-1.6: 0.92 0.64 0.00 0.01 0.01 0.46 0.45
-1.4: 0.94 0.66 0.00 0.01 0.01 0.47 0.47
-1.2: 0.91 0.65 0.00 0.01 0.01 0.46 0.45
-1.0: 0.52 0.36 0.00 0.01 0.01 0.25 0.28
-0.8: 0.16 0.10 0.00 0.01 0.01 0.08 0.08
-0.6: 0.01 0.01 0.00 0.00 0.00 0.01 0.01
-0.4: 0.02 0.01 0.00 0.00 0.00 0.01 0.01
-0.2: 0.09 0.05 0.00 0.01 0.00 0.05 0.04
0.0: 0.07 0.04 0.00 0.01 0.00 0.02 0.05
0.2: 0.10 0.07 0.00 0.00 0.00 0.00 0.10
0.4: 0.17 0.13 0.00 0.00 0.00 0.00 0.17
0.6: 0.25 0.19 0.00 0.00 0.00 0.00 0.25
0.8: 0.33 0.25 0.00 0.00 0.00 0.00 0.33
1.0: 0.14 0.10 0.00 0.00 0.00 0.01 0.13
1.2: 0.04 0.02 0.00 0.01 0.00 0.02 0.02
1.4: 0.07 0.03 0.00 0.02 0.00 0.03 0.03
1.6: 0.03 0.01 0.00 0.01 0.00 0.01 0.02
1.8: 0.08 0.04 0.00 0.02 0.00 0.04 0.03
2.0: 0.10 0.04 0.00 0.03 0.00 0.04 0.05
2.2: 0.10 0.05 0.00 0.04 0.00 0.05 0.05
2.4: 0.14 0.06 0.00 0.05 0.00 0.07 0.07
2.6: 0.15 0.06 0.00 0.05 0.01 0.07 0.07
2.8: 0.23 0.10 0.00 0.09 0.01 0.11 0.11
3.0: 0.19 0.08 0.00 0.07 0.01 0.09 0.09
3.2: 0.16 0.06 0.00 0.05 0.01 0.08 0.08
3.4: 0.17 0.05 0.00 0.04 0.02 0.08 0.09
3.6: 0.05 0.01 0.00 0.01 0.01 0.02 0.03
3.8: 0.06 0.01 0.00 0.00 0.01 0.03 0.03
4.0: 0.11 0.01 0.00 0.00 0.02 0.05 0.05
4.2: 0.17 0.02 0.00 0.00 0.04 0.10 0.06
4.4: 0.28 0.03 0.00 0.01 0.06 0.12 0.15
4.6: 0.09 0.01 0.00 0.00 0.02 0.04 0.05
4.8: 0.12 0.01 0.00 0.01 0.02 0.09 0.04
5.0: 0.21 0.03 0.00 0.02 0.03 0.10 0.11
5.2: 0.26 0.04 0.00 0.02 0.04 0.15 0.12
5.4: 0.23 0.03 0.00 0.01 0.04 0.09 0.14
5.6: 0.17 0.02 0.00 0.01 0.03 0.10 0.07
5.8: 0.22 0.02 0.00 0.01 0.04 0.11 0.11
6.0: 0.25 0.03 0.00 0.01 0.04 0.14 0.11
6.2: 0.30 0.03 0.00 0.01 0.04 0.16 0.14
6.4: 0.31 0.03 0.00 0.01 0.03 0.16 0.15
6.6: 0.30 0.03 0.00 0.00 0.03 0.14 0.15
6.8: 0.30 0.03 0.00 0.00 0.03 0.15 0.15
7.0: 0.37 0.04 0.00 0.01 0.04 0.20 0.17
7.2: 0.45 0.05 0.01 0.01 0.05 0.23 0.22
7.4: 0.44 0.05 0.01 0.01 0.05 0.23 0.21
7.6: 0.44 0.05 0.01 0.01 0.05 0.22 0.22
7.8: 0.43 0.05 0.01 0.01 0.05 0.22 0.21
8.0: 0.46 0.05 0.01 0.01 0.05 0.24 0.22
8.2: 0.42 0.05 0.01 0.01 0.05 0.20 0.22
8.4: 0.41 0.05 0.00 0.01 0.05 0.20 0.21
8.6: 0.39 0.05 0.00 0.01 0.05 0.20 0.19

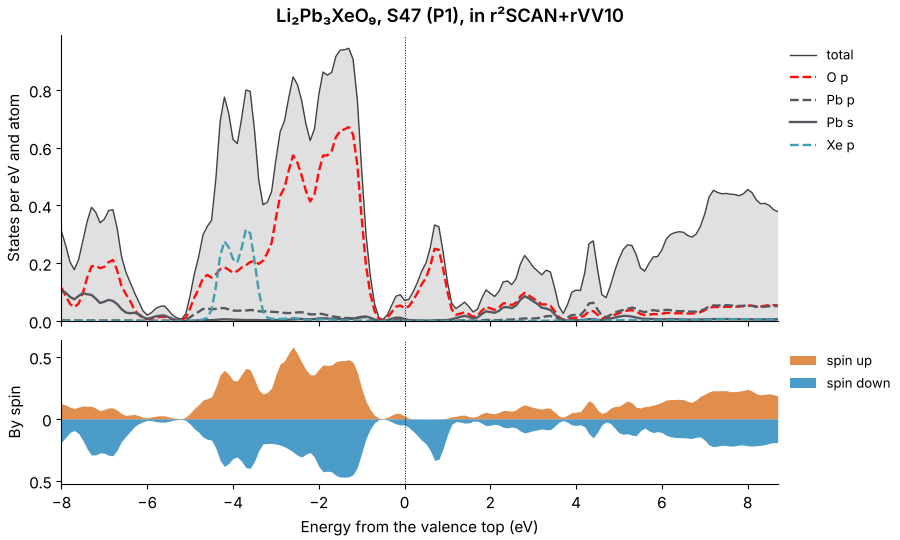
Density of states of S47, smeared by 0.1 eV. The gap on the k-mesh is 0.12 eV. The valence top has most weight on O p, and the conduction bottom on O p. No bands along a path were calculated for this cell of 60 atoms.

S5, an ordered state, has 60 atoms in the cell that was calculated.
Its relaxation, from the learned potential's structure, with the volume in Å³/atom, the pressure in GPa, the largest force in eV/Å and the energy in meV/atom above the last step's:
18.206 +1.82 0.439 +3.90
18.462 +1.56 0.430 +3.93
18.202 +0.36 0.138 +0.66
18.158 +0.07 0.103 +0.42
18.012 -0.01 0.057 +0.27
18.011 -0.01 0.044 +0.16
18.052 0.00 0.113 +0.11
18.070 -0.02 0.089 +0.08
18.040 -0.03 0.047 +0.06
17.971 +0.01 0.069 +0.04
17.921 +0.01 0.180 +0.01
17.959 -0.01 0.116 -0.01
18.016 -0.05 0.056 -0.02
18.016 -0.05 0.054 +0.01
17.756 +0.26 0.045 +0.16
17.956 -0.02 0.028 0.00
Relaxed:
P1; a 6.633, b 10.087, c 16.311, α 94.2, β 98.1, γ 90.3
Li 0.400 0.675 0.522
Li 0.885 0.663 0.485
Li 0.473 0.989 0.094
Li 0.882 0.159 0.470
Li 0.036 0.392 0.193
Li 0.341 0.589 0.346
Li 0.020 0.050 0.116
Li 0.395 0.180 0.511
Pb 0.838 0.617 0.277
Pb 0.128 0.883 0.428
Pb 0.260 0.737 0.135
Pb 0.805 0.107 0.256
Pb 0.115 0.376 0.414
Pb 0.929 0.374 0.598
Pb 0.931 0.871 0.609
Pb 0.608 0.882 0.427
Pb 0.756 0.777 0.110
Pb 0.303 0.089 0.269
Pb 0.608 0.376 0.418
Pb 0.497 0.413 0.184
Xe 0.984 0.660 0.834
Xe 0.490 0.077 0.697
Xe 0.451 0.537 0.691
Xe 0.050 0.240 0.819
O 0.760 0.991 0.136
O 0.009 0.745 0.212
O 0.060 0.009 0.326
O 0.850 0.753 0.381
O 0.885 0.483 0.480
O 0.135 0.760 0.534
O 0.372 0.922 0.883
O 0.473 0.832 0.859
O 0.994 0.743 0.041
O 0.780 0.474 0.163
O 0.049 0.198 0.203
O 0.087 0.490 0.308
O 0.837 0.254 0.363
O 0.888 0.983 0.491
O 0.130 0.262 0.520
O 0.419 0.490 0.977
O 0.490 0.523 0.918
O 0.865 0.974 0.935
O 0.262 0.959 0.158
O 0.573 0.710 0.202
O 0.589 0.005 0.317
O 0.348 0.768 0.373
O 0.379 0.504 0.457
O 0.673 0.760 0.534
O 0.545 0.198 0.945
O 0.485 0.175 0.009
O 0.459 0.794 0.046
O 0.236 0.505 0.142
O 0.516 0.207 0.199
O 0.580 0.497 0.311
O 0.348 0.248 0.368
O 0.388 0.002 0.479
O 0.671 0.261 0.524
O 0.952 0.324 0.025
O 0.903 0.426 0.993
O 0.009 0.026 0.980
Li has 3 or 4 O at 1.81–2.20 Å; Pb has 3 to 6 O at 2.03–2.35 Å; O–O contacts of 1.21 Å.
By those neighbours, the Li polyhedra share corners with one another and form chains; the Pb polyhedra share corners and edges with one another and form sheets; no two Xe share an anion. All the bonds between cations and anions together form isolated groups and sheets.

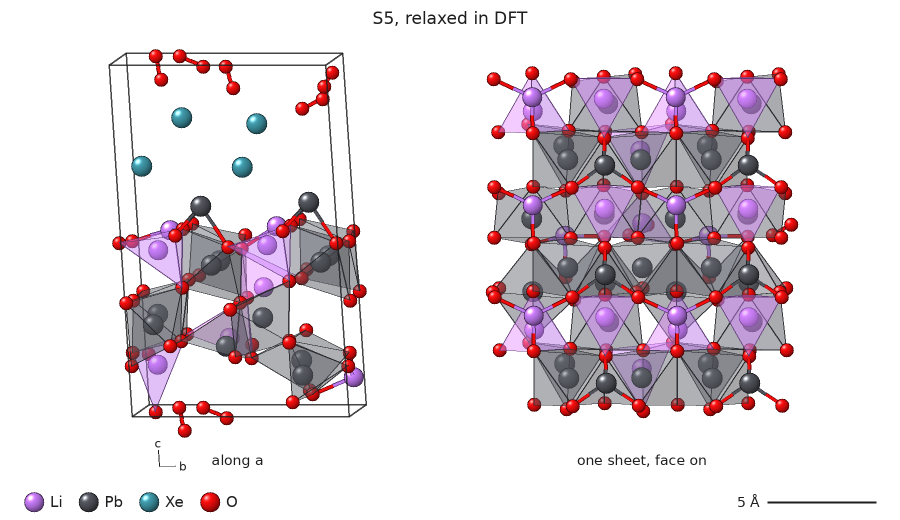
S5, relaxed in DFT, seen along a (left) and as one sheet, face on (right), with its conventional cell outlined. Polyhedra are drawn round Li and Pb where four to nine neighbours enclose it.

Volume 17.96 Å³/atom. Energy +6.1 meV/atom above DFT's lowest, where the learned potential had +0.2 above its own lowest of these.
On the final k-mesh, 4×3×2, the largest force is 0.031 eV/Å.
The gap is 1.03 eV, and the smallest direct one 1.06 eV.
The valence top lies at k = (0.250, 0.333, 0.500) in the calculated cell's axes in the up spin, and is 83% O p, 6% Pb s and 6% Pb p. Its inverse masses along x, y and z are 0.20, 0.04 and 0.10 per electron mass.
The conduction bottom lies at k = (0.000, 0.000, 0.500) in the calculated cell's axes in the up spin, and is 55% O p, 29% Pb s and 8% O s. Its inverse masses along x, y and z are 2.25, 1.84 and 0.29 per electron mass.
The net moment's size is 10.00 μB for the 60 atoms, with O 0.00 to 0.90 in the atoms' spheres.
The relaxation and the bands in r²SCAN+rVV10 took 15619 s on 16 CPU cores (Intel(R) Xeon(R) Processor), not counting earlier runs of it.
The density of states per eV and atom, smeared by 0.1 eV, against the energy in eV from the valence top. An orbital's share counts only what lies in the atoms' spheres. Energies with no states are left out. Columns: total, O p, Xe p, Pb s, Pb p, up, down.
-8.0: 0.33 0.27 0.00 0.00 0.00 0.32 0.01
-7.8: 0.29 0.20 0.00 0.03 0.00 0.17 0.13
-7.6: 0.25 0.11 0.00 0.08 0.00 0.10 0.15
-7.4: 0.19 0.06 0.00 0.08 0.00 0.09 0.10
-7.2: 0.21 0.07 0.00 0.08 0.00 0.09 0.12
-7.0: 0.29 0.15 0.00 0.07 0.00 0.08 0.21
-6.8: 0.27 0.11 0.00 0.08 0.00 0.10 0.18
-6.6: 0.27 0.11 0.00 0.09 0.00 0.10 0.18
-6.4: 0.39 0.17 0.00 0.10 0.00 0.11 0.27
-6.2: 0.20 0.09 0.00 0.05 0.00 0.06 0.14
-6.0: 0.12 0.04 0.00 0.04 0.00 0.05 0.07
-5.8: 0.29 0.15 0.00 0.06 0.00 0.07 0.22
-5.6: 0.35 0.22 0.00 0.04 0.00 0.05 0.30
-5.4: 0.11 0.07 0.00 0.01 0.00 0.01 0.10
-5.2: 0.05 0.02 0.00 0.02 0.00 0.02 0.03
-5.0: 0.06 0.02 0.00 0.02 0.00 0.03 0.03
-4.8: 0.02 0.01 0.00 0.01 0.00 0.01 0.01
-4.4: 0.01 0.00 0.00 0.00 0.00 0.00 0.00
-4.2: 0.13 0.07 0.00 0.00 0.02 0.07 0.07
-4.0: 0.30 0.15 0.00 0.00 0.04 0.15 0.15
-3.8: 0.28 0.14 0.00 0.00 0.04 0.14 0.14
-3.6: 0.33 0.17 0.01 0.00 0.04 0.17 0.16
-3.4: 0.56 0.22 0.09 0.01 0.05 0.29 0.27
-3.2: 0.70 0.21 0.20 0.00 0.05 0.35 0.35
-3.0: 0.71 0.21 0.22 0.00 0.04 0.36 0.36
-2.8: 0.65 0.21 0.19 0.00 0.04 0.32 0.32
-2.6: 0.68 0.23 0.19 0.00 0.04 0.34 0.34
-2.4: 0.68 0.24 0.20 0.00 0.03 0.35 0.33
-2.2: 0.70 0.32 0.15 0.00 0.03 0.39 0.31
-2.0: 0.68 0.43 0.03 0.00 0.03 0.41 0.27
-1.8: 0.59 0.37 0.01 0.00 0.02 0.33 0.26
-1.6: 0.66 0.42 0.01 0.01 0.03 0.34 0.32
-1.4: 0.86 0.58 0.01 0.01 0.03 0.53 0.33
-1.2: 1.00 0.69 0.01 0.01 0.02 0.61 0.39
-1.0: 0.89 0.61 0.01 0.01 0.02 0.47 0.42
-0.8: 0.95 0.66 0.00 0.01 0.01 0.48 0.47
-0.6: 1.01 0.72 0.00 0.00 0.01 0.51 0.51
-0.4: 0.99 0.71 0.00 0.01 0.01 0.50 0.49
-0.2: 0.62 0.43 0.00 0.01 0.01 0.31 0.31
0.0: 0.21 0.14 0.00 0.01 0.01 0.10 0.10
0.2: 0.01 0.01 0.00 0.00 0.00 0.01 0.01
1.0: 0.03 0.02 0.00 0.00 0.00 0.01 0.02
1.2: 0.15 0.11 0.00 0.00 0.00 0.01 0.14
1.4: 0.17 0.12 0.00 0.01 0.00 0.02 0.15
1.6: 0.09 0.05 0.00 0.01 0.00 0.02 0.07
1.8: 0.06 0.04 0.00 0.01 0.00 0.01 0.05
2.0: 0.25 0.18 0.00 0.01 0.00 0.02 0.23
2.2: 0.28 0.20 0.00 0.02 0.00 0.03 0.25
2.4: 0.07 0.05 0.00 0.01 0.00 0.01 0.06
2.6: 0.08 0.04 0.00 0.02 0.00 0.04 0.04
2.8: 0.13 0.06 0.00 0.04 0.00 0.07 0.07
3.0: 0.12 0.05 0.00 0.04 0.00 0.06 0.06
3.2: 0.18 0.08 0.00 0.06 0.00 0.09 0.09
3.4: 0.15 0.07 0.00 0.06 0.00 0.08 0.08
3.6: 0.19 0.09 0.00 0.07 0.01 0.09 0.09
3.8: 0.16 0.07 0.00 0.06 0.01 0.08 0.08
4.0: 0.20 0.09 0.00 0.07 0.01 0.10 0.10
4.2: 0.19 0.07 0.00 0.06 0.01 0.10 0.10
4.4: 0.15 0.04 0.00 0.03 0.02 0.07 0.07
4.6: 0.02 0.00 0.00 0.00 0.00 0.01 0.01
4.8: 0.07 0.01 0.00 0.00 0.02 0.04 0.03
5.0: 0.10 0.01 0.00 0.00 0.02 0.05 0.05
5.2: 0.12 0.01 0.00 0.00 0.03 0.06 0.06
5.4: 0.17 0.02 0.00 0.00 0.04 0.08 0.09
5.6: 0.05 0.00 0.00 0.00 0.01 0.03 0.03
5.8: 0.03 0.00 0.00 0.00 0.00 0.02 0.01
6.0: 0.14 0.02 0.00 0.01 0.02 0.09 0.05
6.2: 0.23 0.03 0.00 0.01 0.03 0.11 0.12
6.4: 0.19 0.02 0.00 0.01 0.03 0.10 0.09
6.6: 0.16 0.02 0.00 0.00 0.02 0.10 0.06
6.8: 0.24 0.03 0.00 0.01 0.04 0.11 0.12
7.0: 0.26 0.03 0.00 0.01 0.04 0.13 0.12
7.2: 0.30 0.03 0.00 0.01 0.04 0.17 0.13
7.4: 0.34 0.03 0.00 0.01 0.04 0.16 0.17
7.6: 0.30 0.03 0.00 0.01 0.04 0.15 0.15
7.8: 0.32 0.03 0.00 0.01 0.04 0.17 0.16
8.0: 0.38 0.04 0.00 0.01 0.05 0.19 0.19
8.2: 0.44 0.05 0.00 0.01 0.05 0.22 0.21
8.4: 0.43 0.05 0.01 0.01 0.05 0.22 0.21
8.6: 0.46 0.05 0.01 0.01 0.06 0.24 0.22
8.8: 0.47 0.05 0.01 0.01 0.06 0.23 0.24
9.0: 0.43 0.05 0.01 0.01 0.05 0.22 0.21
9.2: 0.42 0.05 0.01 0.01 0.05 0.21 0.21
9.4: 0.40 0.05 0.00 0.01 0.05 0.20 0.20
9.6: 0.40 0.05 0.00 0.01 0.05 0.20 0.20
9.8: 0.41 0.06 0.00 0.01 0.05 0.21 0.20

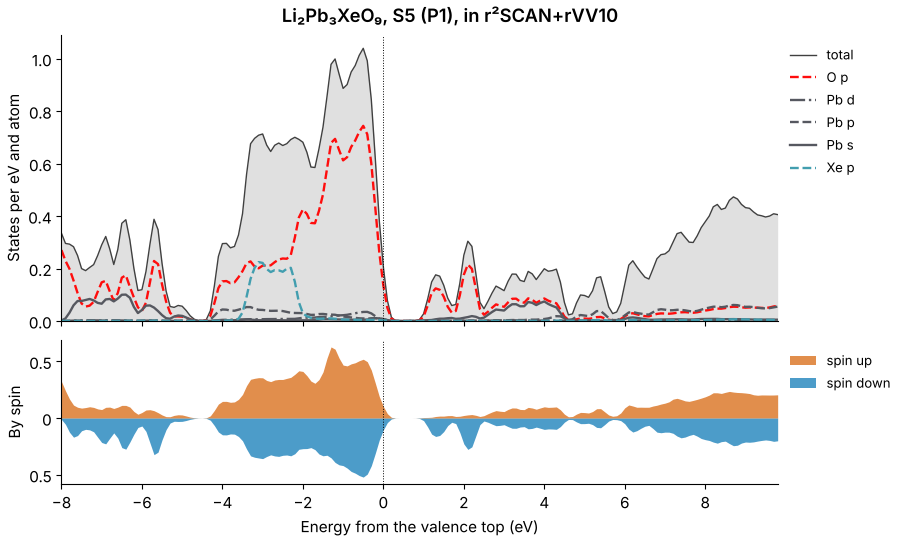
Density of states of S5, smeared by 0.1 eV. The gap on the k-mesh is 1.03 eV. The valence top has most weight on O p, and the conduction bottom on O p. No bands along a path were calculated for this cell of 60 atoms.

S6, an ordered state, has 60 atoms in the cell that was calculated.
Relaxed:
P1; a 6.629, b 10.105, c 17.001, α 103.8, β 99.5, γ 90.1
Li 0.031 0.603 0.339
Li 0.587 0.715 0.477
Li 0.142 0.932 0.089
Li 0.580 0.205 0.458
Li 0.717 0.364 0.188
Li 0.100 0.739 0.512
Li 0.693 0.998 0.108
Li 0.101 0.238 0.501
Pb 0.524 0.611 0.270
Pb 0.823 0.920 0.420
Pb 0.934 0.692 0.130
Pb 0.487 0.096 0.248
Pb 0.810 0.408 0.405
Pb 0.643 0.450 0.588
Pb 0.631 0.962 0.598
Pb 0.302 0.916 0.417
Pb 0.429 0.726 0.106
Pb 0.986 0.082 0.262
Pb 0.305 0.411 0.411
Pb 0.177 0.381 0.179
Xe 0.255 0.353 0.954
Xe 0.164 0.212 0.688
Xe 0.179 0.637 0.677
Xe 0.707 0.454 0.833
O 0.433 0.946 0.130
O 0.691 0.721 0.206
O 0.747 0.019 0.319
O 0.544 0.775 0.374
O 0.588 0.533 0.472
O 0.836 0.829 0.525
O 0.985 0.943 0.782
O 0.971 0.039 0.838
O 0.126 0.722 0.042
O 0.459 0.437 0.159
O 0.727 0.172 0.196
O 0.776 0.494 0.301
O 0.527 0.274 0.354
O 0.584 0.037 0.480
O 0.834 0.320 0.508
O 0.484 0.938 0.785
O 0.484 0.046 0.835
O 0.830 0.903 0.966
O 0.937 0.920 0.152
O 0.255 0.685 0.197
O 0.277 0.010 0.309
O 0.037 0.788 0.364
O 0.076 0.548 0.449
O 0.374 0.826 0.523
O 0.312 0.727 0.891
O 0.328 0.846 0.929
O 0.661 0.674 0.037
O 0.914 0.463 0.136
O 0.194 0.179 0.191
O 0.267 0.502 0.304
O 0.041 0.269 0.359
O 0.088 0.051 0.469
O 0.375 0.322 0.513
O 0.758 0.224 0.977
O 0.839 0.183 0.035
O 0.806 0.804 0.909
Li has 3 or 4 O at 1.82–2.08 Å; Pb has 3 to 6 O at 2.04–2.34 Å; O–O contacts of 1.21 Å.
By those neighbours, the Li polyhedra share corners with one another and form chains; the Pb polyhedra share corners and edges with one another and form sheets; no two Xe share an anion. All the bonds between cations and anions together form isolated groups and sheets.
Volume 18.17 Å³/atom. Energy +7.1 meV/atom above DFT's lowest, where the learned potential had +0.2 above its own lowest of these.
On the final k-mesh, 4×3×2, the largest force is 0.029 eV/Å.
The gap is 1.08 eV, and the smallest direct one 1.10 eV.
The valence top lies at k = (0.250, 0.333, 0.000) in the calculated cell's axes in the up spin, and is 84% O p, 6% Pb s and 6% Pb p. Its inverse masses along x, y and z are 0.19, 0.03 and 0.02 per electron mass.
The conduction bottom lies at k = (0.000, 0.000, 0.000) in the calculated cell's axes in the down spin, and is 57% O p, 27% Pb s and 7% O s. Its inverse masses along x, y and z are 2.04, 1.67 and 0.01 per electron mass.
The net moment's size is 10.00 μB for the 60 atoms, with O 0.00 to 0.90 in the atoms' spheres.
The relaxation and the bands in r²SCAN+rVV10 took 21329 s on 16 CPU cores (AMD EPYC), not counting earlier runs of it.

S667, an ordered state, has 30 atoms in the cell that was calculated.
Relaxed:
P1; a 5.489, b 8.081, c 13.760, α 84.1, β 80.0, γ 72.9
Li 0.997 0.003 0.007
Li 0.594 0.204 0.116
Li 0.517 0.511 0.006
Li 0.113 0.712 0.112
Pb 0.555 0.859 0.060
Pb 0.684 0.226 0.856
Pb 0.022 0.016 0.242
Pb 0.056 0.358 0.061
Pb 0.089 0.697 0.878
Pb 0.429 0.493 0.265
Xe 0.572 0.887 0.682
Xe 0.192 0.415 0.630
O 0.366 0.759 0.194
O 0.743 0.960 0.926
O 0.816 0.256 0.992
O 0.829 0.935 0.134
O 0.800 0.677 0.354
O 0.840 0.169 0.484
O 0.793 0.320 0.457
O 0.738 0.683 0.443
O 0.283 0.101 0.108
O 0.793 0.315 0.195
O 0.319 0.400 0.927
O 0.283 0.781 0.985
O 0.294 0.460 0.130
O 0.470 0.044 0.363
O 0.180 0.833 0.525
O 0.185 0.789 0.443
O 0.373 0.166 0.415
O 0.829 0.615 0.013
Li has 4 or 5 O at 1.94–2.24 Å; Pb has 3 to 6 O at 2.12–2.46 Å; O–O contacts of 1.21–1.22 Å.
By those neighbours, the Li polyhedra share corners and edges with one another and form chains; the Pb polyhedra share corners and edges with one another and form sheets; no two Xe share an anion. All the bonds between cations and anions together form isolated groups and sheets.
Volume 19.13 Å³/atom. Energy +18.4 meV/atom above DFT's lowest, where the learned potential had +27.2 above its own lowest of these.
On the final k-mesh, 5×3×2, the largest force is 0.028 eV/Å.
The gap is 0.59 eV, and the smallest direct one 0.60 eV.
The valence top lies at R in the up spin, and is 76% O p, 11% Pb s, 7% Pb p and 4% Pb d. Its inverse masses along x, y and z are 0.34, 0.25 and 0.01 per electron mass.
The conduction bottom lies at R in the down spin, and is 95% O p. Its inverse masses along x, y and z are 0.18, 0.18 and 0.05 per electron mass.
The net moment's size is 8.00 μB for the 30 atoms, with O 0.00 to 0.86 in the atoms' spheres.
The relaxation and the bands in r²SCAN+rVV10 took 13093 s on 16 CPU cores (AMD EPYC), not counting earlier runs of it.

S7, an ordered state, has 60 atoms in the cell that was calculated.
Its relaxation, from the learned potential's structure, with the volume in Å³/atom, the pressure in GPa, the largest force in eV/Å and the energy in meV/atom above the last step's:
18.312 +1.81 0.445 +4.05
18.559 +1.56 0.437 +4.14
18.292 +0.58 0.161 +0.78
18.184 +0.05 0.104 +0.25
18.057 -0.14 0.069 +0.15
18.046 -0.07 0.043 +0.03
18.103 -0.04 0.038 0.00
Relaxed:
P1; a 6.628, b 10.096, c 16.452, α 93.2, β 98.8, γ 90.3
Li 0.399 0.664 0.514
Li 0.888 0.655 0.477
Li 0.464 0.990 0.092
Li 0.880 0.150 0.463
Li 0.029 0.390 0.187
Li 0.337 0.584 0.340
Li 0.009 0.051 0.110
Li 0.401 0.170 0.506
Pb 0.834 0.613 0.271
Pb 0.127 0.877 0.422
Pb 0.250 0.736 0.131
Pb 0.800 0.104 0.250
Pb 0.114 0.367 0.406
Pb 0.940 0.363 0.589
Pb 0.928 0.859 0.601
Pb 0.606 0.873 0.419
Pb 0.745 0.777 0.105
Pb 0.297 0.086 0.263
Pb 0.609 0.370 0.412
Pb 0.491 0.411 0.180
Xe 0.022 0.651 0.833
Xe 0.466 0.060 0.688
Xe 0.474 0.534 0.686
Xe 0.021 0.229 0.810
O 0.751 0.990 0.132
O 0.003 0.743 0.207
O 0.057 0.006 0.321
O 0.849 0.747 0.374
O 0.890 0.474 0.472
O 0.136 0.752 0.527
O 0.528 0.820 0.863
O 0.638 0.904 0.903
O 0.980 0.742 0.037
O 0.772 0.473 0.158
O 0.041 0.196 0.197
O 0.084 0.485 0.302
O 0.833 0.248 0.356
O 0.886 0.974 0.483
O 0.133 0.251 0.512
O 0.508 0.530 0.962
O 0.523 0.468 0.898
O 0.127 0.953 0.940
O 0.252 0.958 0.153
O 0.567 0.708 0.197
O 0.585 0.000 0.310
O 0.342 0.762 0.366
O 0.378 0.495 0.450
O 0.673 0.748 0.525
O 0.390 0.260 0.006
O 0.468 0.154 0.996
O 0.444 0.798 0.042
O 0.229 0.504 0.135
O 0.510 0.205 0.193
O 0.577 0.494 0.305
O 0.348 0.244 0.360
O 0.391 0.993 0.471
O 0.675 0.253 0.517
O 0.889 0.315 0.014
O 0.942 0.419 0.990
O 0.037 0.031 0.979
Li has 3 or 4 O at 1.82–2.18 Å; Pb has 3 to 6 O at 2.03–2.36 Å; O–O contacts of 1.21 Å.
By those neighbours, the Li polyhedra share corners with one another and form chains; the Pb polyhedra share corners and edges with one another and form sheets; no two Xe share an anion. All the bonds between cations and anions together form isolated groups and sheets.

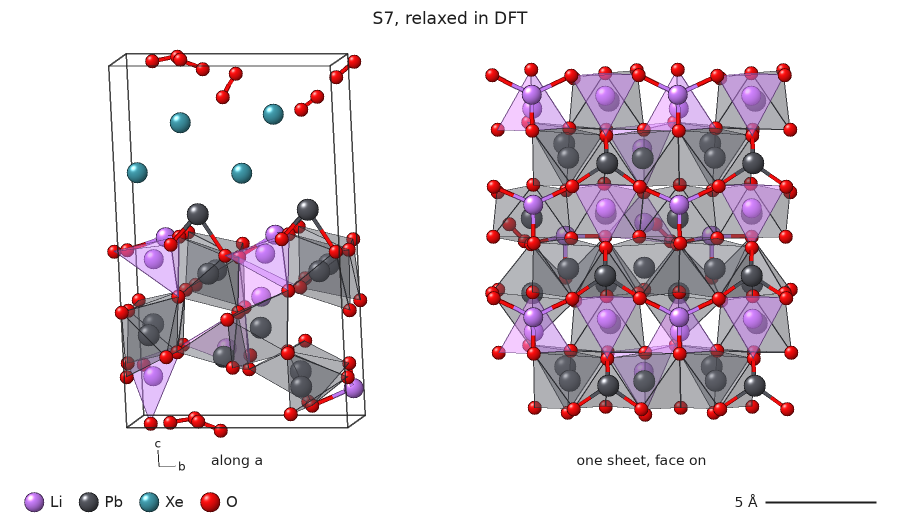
S7, relaxed in DFT, seen along a (left) and as one sheet, face on (right), with its conventional cell outlined. Polyhedra are drawn round Li and Pb where four to nine neighbours enclose it.

Volume 18.10 Å³/atom. Energy +6.1 meV/atom above DFT's lowest, where the learned potential had +0.4 above its own lowest of these.
On the final k-mesh, 4×3×2, the largest force is 0.036 eV/Å.
The gap is 1.02 eV, and the smallest direct one 1.05 eV.
The valence top lies at k = (0.250, 0.333, 0.500) in the calculated cell's axes in the up spin, and is 83% O p, 6% Pb s and 6% Pb p. Its inverse masses along x, y and z are 0.19, 0.04 and 0.08 per electron mass.
The conduction bottom lies at k = (0.000, 0.000, 0.500) in the calculated cell's axes in the down spin, and is 73% O p, 17% Pb s and 4% O s. Its inverse masses along x, y and z are 1.12, 0.69 and 0.01 per electron mass.
The net moment's size is 10.00 μB for the 60 atoms, with O 0.00 to 0.92 in the atoms' spheres.
The relaxation and the bands in r²SCAN+rVV10 took 22297 s on 16 CPU cores (AMD EPYC).
The density of states per eV and atom, smeared by 0.1 eV, against the energy in eV from the valence top. An orbital's share counts only what lies in the atoms' spheres. Energies with no states are left out. Columns: total, O p, Xe p, Pb s, Pb p, up, down.
-8.0: 0.35 0.28 0.00 0.00 0.00 0.31 0.04
-7.8: 0.30 0.21 0.00 0.03 0.00 0.23 0.08
-7.6: 0.25 0.11 0.00 0.07 0.00 0.12 0.13
-7.4: 0.22 0.08 0.00 0.08 0.00 0.09 0.13
-7.2: 0.21 0.06 0.00 0.08 0.00 0.10 0.11
-7.0: 0.27 0.13 0.00 0.06 0.00 0.07 0.20
-6.8: 0.32 0.15 0.00 0.08 0.00 0.10 0.22
-6.6: 0.33 0.15 0.00 0.09 0.00 0.10 0.23
-6.4: 0.27 0.08 0.00 0.10 0.00 0.11 0.15
-6.2: 0.19 0.08 0.00 0.06 0.00 0.06 0.13
-6.0: 0.19 0.09 0.00 0.04 0.00 0.05 0.14
-5.8: 0.28 0.13 0.00 0.06 0.00 0.07 0.20
-5.6: 0.32 0.20 0.00 0.04 0.00 0.05 0.27
-5.4: 0.12 0.08 0.00 0.01 0.00 0.01 0.10
-5.2: 0.09 0.05 0.00 0.02 0.00 0.02 0.07
-5.0: 0.06 0.02 0.00 0.02 0.00 0.03 0.03
-4.8: 0.02 0.01 0.00 0.01 0.00 0.01 0.01
-4.2: 0.12 0.06 0.00 0.00 0.02 0.06 0.06
-4.0: 0.29 0.15 0.00 0.00 0.04 0.15 0.15
-3.8: 0.28 0.14 0.00 0.00 0.04 0.14 0.14
-3.6: 0.32 0.17 0.01 0.00 0.04 0.16 0.16
-3.4: 0.51 0.22 0.06 0.01 0.05 0.26 0.25
-3.2: 0.69 0.21 0.20 0.00 0.05 0.35 0.34
-3.0: 0.74 0.21 0.24 0.00 0.04 0.37 0.37
-2.8: 0.69 0.22 0.21 0.00 0.04 0.34 0.35
-2.6: 0.66 0.23 0.18 0.00 0.04 0.33 0.33
-2.4: 0.65 0.25 0.17 0.00 0.04 0.35 0.30
-2.2: 0.76 0.33 0.18 0.00 0.03 0.42 0.34
-2.0: 0.59 0.35 0.03 0.00 0.03 0.32 0.27
-1.8: 0.62 0.40 0.01 0.00 0.02 0.36 0.26
-1.6: 0.68 0.44 0.01 0.01 0.03 0.37 0.31
-1.4: 0.81 0.54 0.01 0.01 0.03 0.48 0.33
-1.2: 1.03 0.72 0.01 0.01 0.02 0.64 0.39
-1.0: 0.90 0.62 0.01 0.01 0.02 0.47 0.42
-0.8: 0.94 0.66 0.00 0.01 0.01 0.47 0.47
-0.6: 1.02 0.73 0.00 0.00 0.01 0.51 0.51
-0.4: 1.01 0.73 0.00 0.01 0.01 0.51 0.50
-0.2: 0.64 0.45 0.00 0.01 0.01 0.32 0.32
0.0: 0.21 0.14 0.00 0.01 0.01 0.10 0.10
0.2: 0.01 0.01 0.00 0.00 0.00 0.01 0.01
1.0: 0.07 0.05 0.00 0.00 0.00 0.00 0.07
1.2: 0.11 0.08 0.00 0.00 0.00 0.01 0.10
1.4: 0.08 0.05 0.00 0.01 0.00 0.02 0.06
1.6: 0.15 0.10 0.00 0.01 0.00 0.02 0.13
1.8: 0.06 0.04 0.00 0.01 0.00 0.02 0.04
2.0: 0.21 0.15 0.00 0.01 0.00 0.02 0.19
2.2: 0.32 0.23 0.00 0.02 0.00 0.03 0.29
2.4: 0.09 0.06 0.00 0.01 0.00 0.02 0.07
2.6: 0.06 0.03 0.00 0.02 0.00 0.03 0.03
2.8: 0.13 0.06 0.00 0.04 0.00 0.07 0.07
3.0: 0.12 0.06 0.00 0.04 0.00 0.06 0.06
3.2: 0.18 0.08 0.00 0.06 0.00 0.09 0.09
3.4: 0.16 0.08 0.00 0.06 0.00 0.08 0.08
3.6: 0.19 0.09 0.00 0.07 0.00 0.09 0.09
3.8: 0.17 0.07 0.00 0.06 0.01 0.08 0.08
4.0: 0.20 0.08 0.00 0.07 0.01 0.10 0.10
4.2: 0.19 0.07 0.00 0.06 0.01 0.10 0.10
4.4: 0.15 0.05 0.00 0.03 0.02 0.08 0.08
4.6: 0.03 0.00 0.00 0.00 0.00 0.01 0.01
4.8: 0.07 0.01 0.00 0.00 0.02 0.04 0.03
5.0: 0.10 0.01 0.00 0.00 0.02 0.05 0.05
5.2: 0.12 0.01 0.00 0.00 0.03 0.06 0.06
5.4: 0.16 0.01 0.00 0.00 0.04 0.08 0.08
5.6: 0.06 0.01 0.00 0.00 0.01 0.03 0.03
5.8: 0.03 0.00 0.00 0.00 0.00 0.02 0.01
6.0: 0.11 0.01 0.00 0.01 0.01 0.07 0.04
6.2: 0.21 0.03 0.00 0.01 0.03 0.11 0.10
6.4: 0.20 0.03 0.00 0.01 0.04 0.10 0.11
6.6: 0.16 0.02 0.00 0.01 0.02 0.09 0.07
6.8: 0.21 0.02 0.00 0.00 0.04 0.12 0.09
7.0: 0.26 0.03 0.00 0.01 0.04 0.14 0.12
7.2: 0.34 0.03 0.00 0.01 0.05 0.17 0.17
7.4: 0.35 0.03 0.00 0.01 0.04 0.17 0.17
7.6: 0.29 0.03 0.00 0.01 0.04 0.15 0.14
7.8: 0.33 0.04 0.00 0.01 0.04 0.17 0.16
8.0: 0.40 0.04 0.00 0.01 0.05 0.20 0.20
8.2: 0.44 0.05 0.01 0.01 0.05 0.22 0.22
8.4: 0.42 0.05 0.01 0.01 0.05 0.22 0.20
8.6: 0.46 0.05 0.01 0.01 0.06 0.24 0.22
8.8: 0.47 0.06 0.01 0.01 0.06 0.22 0.24
9.0: 0.44 0.05 0.01 0.01 0.06 0.22 0.22
9.2: 0.39 0.05 0.00 0.01 0.05 0.20 0.19
9.4: 0.38 0.05 0.00 0.01 0.05 0.20 0.19
9.6: 0.40 0.05 0.00 0.01 0.05 0.20 0.19
9.8: 0.38 0.05 0.00 0.00 0.05 0.20 0.18

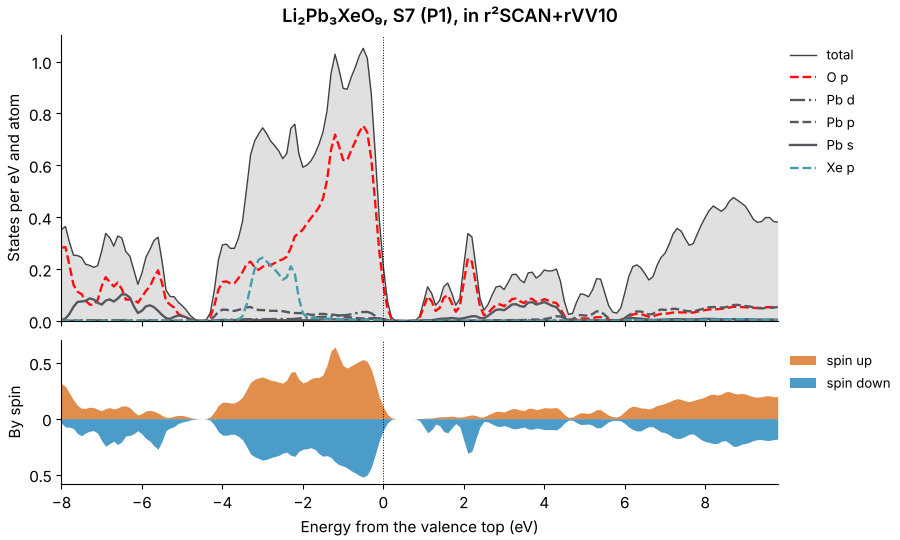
Density of states of S7, smeared by 0.1 eV. The gap on the k-mesh is 1.02 eV. The valence top has most weight on O p, and the conduction bottom on O p. No bands along a path were calculated for this cell of 60 atoms.

S74, an ordered state, has 60 atoms in the cell that was calculated.
Its relaxation, from the learned potential's structure, with the volume in Å³/atom, the pressure in GPa, the largest force in eV/Å and the energy in meV/atom above the last step's:
19.281 +1.53 0.524 +6.69
19.020 +1.75 0.510 +6.62
18.959 +0.74 0.330 +3.23
18.961 +0.13 0.124 +2.44
18.995 -0.19 0.107 +2.25
18.992 -0.14 0.128 +2.10
18.892 -0.03 0.100 +1.99
18.703 +0.06 0.187 +1.90
18.611 +0.03 0.403 +1.69
18.678 -0.10 0.287 +1.50
18.730 -0.11 0.125 +1.40
18.646 -0.12 0.416 +1.35
18.530 +0.17 0.587 +1.59
18.640 +0.08 0.405 +1.28
18.681 -0.08 0.304 +1.22
18.602 -0.05 0.307 +1.17
18.603 -0.04 0.311 +1.23
18.336 +0.22 0.271 +1.43
18.575 -0.02 0.191 +1.16
18.551 +0.03 0.125 +1.14
18.539 +0.01 0.059 +1.08
18.532 -0.03 0.217 +1.03
18.518 -0.04 0.043 +0.93
18.435 -0.06 0.223 +0.74
18.330 -0.04 0.414 +0.53
18.233 +0.02 0.258 +0.39
18.254 +0.03 0.262 +0.27
18.254 +0.03 0.263 +0.29
18.520 -0.21 0.319 +0.44
18.304 -0.06 0.051 +0.14
18.250 +0.01 0.089 +0.11
18.253 0.00 0.102 +0.05
18.326 -0.04 0.035 0.00
Relaxed:
P1; a 6.744, b 10.216, c 16.101, α 96.8, β 93.2, γ 90.6
Li 0.936 0.420 0.665
Li 0.427 0.331 0.539
Li 0.688 0.453 0.902
Li 0.430 0.831 0.540
Li 0.723 0.609 0.793
Li 0.926 0.313 0.490
Li 0.769 0.959 0.890
Li 0.924 0.812 0.512
Pb 0.446 0.390 0.744
Pb 0.688 0.110 0.590
Pb 0.927 0.250 0.801
Pb 0.469 0.882 0.754
Pb 0.686 0.606 0.586
Pb 0.387 0.615 0.410
Pb 0.411 0.119 0.411
Pb 0.178 0.111 0.593
Pb 0.391 0.185 0.911
Pb 0.964 0.900 0.738
Pb 0.183 0.617 0.599
Pb 0.178 0.610 0.857
Xe 0.435 0.818 0.182
Xe 0.829 0.384 0.316
Xe 0.933 0.921 0.325
Xe 0.300 0.242 0.170
O 0.500 0.996 0.870
O 0.627 0.278 0.836
O 0.691 0.997 0.694
O 0.439 0.240 0.640
O 0.412 0.506 0.524
O 0.654 0.231 0.490
O 0.062 0.580 0.190
O 0.938 0.641 0.155
O 0.656 0.766 0.985
O 0.488 0.542 0.846
O 0.751 0.799 0.803
O 0.680 0.494 0.689
O 0.453 0.740 0.643
O 0.424 0.008 0.523
O 0.644 0.721 0.483
O 0.762 0.067 0.035
O 0.800 0.039 0.105
O 0.848 0.370 0.017
O 0.973 0.064 0.844
O 0.240 0.275 0.807
O 0.221 0.990 0.690
O 0.933 0.231 0.663
O 0.937 0.484 0.553
O 0.188 0.228 0.490
O 0.282 0.531 0.028
O 0.450 0.486 0.033
O 0.762 0.670 0.985
O 0.920 0.461 0.841
O 0.203 0.789 0.789
O 0.192 0.507 0.706
O 0.933 0.747 0.630
O 0.926 0.000 0.539
O 0.188 0.729 0.493
O 0.070 0.877 0.975
O 0.198 0.953 0.008
O 0.806 0.356 0.088
Li has 3 or 4 O at 1.83–2.20 Å; Pb has 3 to 6 O at 2.08–2.53 Å; O–O contacts of 1.21–1.23 Å.
By those neighbours, the Li polyhedra share corners and edges with one another and form chains; the Pb polyhedra share corners and edges with one another and form sheets; no two Xe share an anion. All the bonds between cations and anions together form isolated groups and sheets.

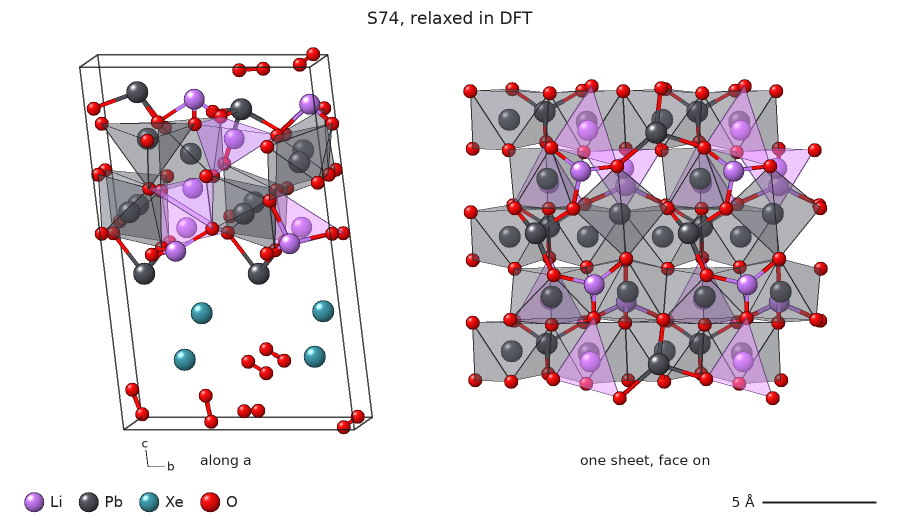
S74, relaxed in DFT, seen along a (left) and as one sheet, face on (right), with its conventional cell outlined. Polyhedra are drawn round Li and Pb where four to nine neighbours enclose it.

Volume 18.33 Å³/atom. Energy 0.0 meV/atom above DFT's lowest, where the learned potential had +1.9 above its own lowest of these.
On the final k-mesh, 4×3×2, the largest force is 0.070 eV/Å.
The gap is 0.15 eV, and the smallest direct one 0.16 eV.
The valence top lies at k = (0.500, 0.333, 0.500) in the calculated cell's axes in the down spin, and is 81% O p, 9% Pb s and 4% Pb p. Its inverse masses along x, y and z are 0.81, 0.04 and 0.00 per electron mass.
The conduction bottom lies at k = (0.500, 0.000, 0.000) in the calculated cell's axes in the down spin, and is 95% O p. Its inverse masses along x, y and z are 0.67, 0.22 and 0.01 per electron mass.
The net moment's size is 12.00 μB for the 60 atoms, with O 0.00 to 0.88 and Pb 0.00 to 0.07 in the atoms' spheres.
The relaxation and the bands in r²SCAN+rVV10 took 18773 s on 16 CPU cores (AMD EPYC), not counting earlier runs of it.
The bands nearest the valence top, in eV from it, for the up spin:
Γ: -1.16 -1.13 -1.10 -1.04 -1.02 -1.00 -0.86 -0.27 1.12 1.90 2.23 2.42 2.84 2.89 3.13 3.20
X: -1.19 -1.15 -1.11 -1.07 -1.05 -0.93 -0.85 -0.28 1.23 1.63 2.19 2.60 2.92 2.96 3.06 3.22
Y: -1.16 -1.12 -1.07 -1.06 -1.00 -0.90 -0.75 -0.01 1.89 1.99 2.50 2.61 2.70 2.89 3.01 3.41
Z: -1.16 -1.13 -1.10 -1.04 -1.02 -1.00 -0.88 -0.27 1.13 1.89 2.24 2.43 2.84 2.88 3.11 3.22
R_2: -1.14 -1.12 -1.07 -1.05 -1.00 -0.92 -0.75 -0.01 1.89 2.17 2.23 2.40 2.75 3.07 3.23 3.30
T_2: -1.16 -1.12 -1.07 -1.05 -0.99 -0.91 -0.75 -0.01 1.89 1.99 2.50 2.61 2.70 2.89 3.02 3.42
U_2: -1.19 -1.15 -1.11 -1.06 -1.05 -0.94 -0.86 -0.28 1.23 1.63 2.19 2.61 2.91 2.96 3.06 3.22
V_2: -1.14 -1.12 -1.08 -1.06 -1.00 -0.92 -0.74 -0.01 1.89 2.17 2.23 2.40 2.75 3.07 3.21 3.31
0.2 of the way from Γ to X: -1.16 -1.13 -1.09 -1.05 -1.02 -1.00 -0.86 -0.27 1.13 1.87 2.23 2.44 2.85 2.89 3.13 3.21
0.4 of the way from Γ to X: -1.16 -1.14 -1.08 -1.06 -1.03 -0.98 -0.86 -0.27 1.15 1.80 2.22 2.50 2.87 2.90 3.13 3.25
0.6 of the way from Γ to X: -1.17 -1.14 -1.09 -1.07 -1.04 -0.96 -0.85 -0.28 1.18 1.73 2.21 2.55 2.90 2.92 3.11 3.25
0.8 of the way from Γ to X: -1.18 -1.15 -1.11 -1.07 -1.05 -0.94 -0.85 -0.28 1.22 1.66 2.20 2.59 2.91 2.95 3.08 3.23
0.2 of the way from Y to Γ: -1.16 -1.13 -1.08 -1.05 -1.00 -0.90 -0.76 -0.03 1.69 2.15 2.47 2.56 2.74 2.87 3.01 3.39
0.4 of the way from Y to Γ: -1.16 -1.14 -1.09 -1.05 -1.01 -0.90 -0.81 -0.09 1.46 2.15 2.42 2.53 2.78 2.84 3.00 3.33
0.6 of the way from Y to Γ: -1.18 -1.14 -1.10 -1.05 -1.00 -0.93 -0.84 -0.17 1.28 2.04 2.33 2.51 2.82 2.87 3.01 3.25
0.8 of the way from Y to Γ: -1.16 -1.14 -1.08 -1.05 -1.01 -0.98 -0.85 -0.24 1.16 1.94 2.26 2.45 2.83 2.89 3.08 3.20
0.2 of the way from Γ to Z: -1.16 -1.13 -1.10 -1.04 -1.02 -1.00 -0.86 -0.27 1.12 1.90 2.23 2.42 2.84 2.89 3.13 3.20
0.4 of the way from Γ to Z: -1.16 -1.13 -1.10 -1.04 -1.02 -1.00 -0.86 -0.27 1.13 1.90 2.24 2.42 2.84 2.88 3.12 3.21
0.6 of the way from Γ to Z: -1.16 -1.13 -1.10 -1.04 -1.02 -1.00 -0.87 -0.27 1.13 1.90 2.24 2.42 2.84 2.88 3.11 3.21
0.8 of the way from Γ to Z: -1.16 -1.13 -1.10 -1.04 -1.02 -1.00 -0.88 -0.27 1.13 1.90 2.24 2.42 2.84 2.88 3.11 3.22
0.2 of the way from R_2 to Γ: -1.14 -1.12 -1.07 -1.05 -1.01 -0.91 -0.76 -0.03 1.75 2.10 2.27 2.54 2.74 3.02 3.16 3.35
0.4 of the way from R_2 to Γ: -1.15 -1.14 -1.07 -1.05 -1.02 -0.90 -0.79 -0.09 1.51 2.00 2.33 2.65 2.75 2.91 3.08 3.39
0.6 of the way from R_2 to Γ: -1.17 -1.16 -1.08 -1.05 -1.03 -0.92 -0.83 -0.17 1.30 1.94 2.30 2.60 2.84 2.88 3.01 3.31
0.8 of the way from R_2 to Γ: -1.16 -1.14 -1.08 -1.05 -1.02 -0.97 -0.85 -0.24 1.17 1.91 2.25 2.48 2.85 2.90 3.06 3.22
0.2 of the way from Γ to T_2: -1.16 -1.14 -1.08 -1.05 -1.01 -0.98 -0.85 -0.24 1.16 1.94 2.26 2.45 2.84 2.89 3.08 3.20
0.4 of the way from Γ to T_2: -1.18 -1.14 -1.09 -1.05 -1.00 -0.93 -0.85 -0.17 1.28 2.03 2.33 2.51 2.82 2.87 3.01 3.25
0.6 of the way from Γ to T_2: -1.16 -1.14 -1.09 -1.05 -1.00 -0.90 -0.81 -0.09 1.46 2.15 2.42 2.53 2.78 2.85 3.01 3.32
0.8 of the way from Γ to T_2: -1.16 -1.13 -1.08 -1.05 -1.00 -0.90 -0.77 -0.03 1.69 2.15 2.47 2.56 2.74 2.87 3.01 3.39
0.2 of the way from U_2 to Γ: -1.18 -1.15 -1.11 -1.07 -1.05 -0.94 -0.86 -0.28 1.22 1.66 2.20 2.59 2.91 2.95 3.08 3.23
0.4 of the way from U_2 to Γ: -1.17 -1.14 -1.09 -1.07 -1.04 -0.96 -0.86 -0.27 1.19 1.72 2.21 2.55 2.89 2.92 3.11 3.25
0.6 of the way from U_2 to Γ: -1.16 -1.14 -1.09 -1.06 -1.03 -0.98 -0.86 -0.27 1.15 1.80 2.22 2.50 2.87 2.90 3.13 3.24
0.8 of the way from U_2 to Γ: -1.16 -1.13 -1.09 -1.05 -1.02 -1.00 -0.86 -0.27 1.13 1.87 2.23 2.45 2.85 2.89 3.13 3.21
0.2 of the way from Γ to V_2: -1.16 -1.15 -1.09 -1.05 -1.01 -0.98 -0.85 -0.24 1.17 1.91 2.26 2.47 2.83 2.90 3.10 3.22
0.4 of the way from Γ to V_2: -1.17 -1.14 -1.09 -1.06 -1.00 -0.92 -0.84 -0.17 1.31 1.93 2.31 2.59 2.79 2.88 3.06 3.32
0.6 of the way from Γ to V_2: -1.16 -1.13 -1.09 -1.06 -1.00 -0.91 -0.79 -0.09 1.52 1.99 2.34 2.67 2.70 2.91 3.11 3.40
0.8 of the way from Γ to V_2: -1.16 -1.12 -1.08 -1.06 -1.00 -0.91 -0.75 -0.03 1.76 2.08 2.29 2.53 2.73 3.01 3.17 3.35
The bands nearest the valence top, in eV from it, for the down spin:
Γ: -1.14 -1.10 -1.08 -1.02 -1.01 -0.98 -0.86 -0.24 0.19 0.30 0.41 0.49 0.52 0.67 0.75 0.79
X: -1.17 -1.12 -1.08 -1.05 -1.04 -0.92 -0.84 -0.29 0.21 0.30 0.42 0.48 0.56 0.67 0.74 0.80
Y: -1.15 -1.09 -1.06 -1.05 -0.96 -0.90 -0.75 -0.01 0.15 0.34 0.43 0.48 0.57 0.62 0.73 0.85
Z: -1.14 -1.10 -1.08 -1.03 -1.01 -0.98 -0.88 -0.24 0.19 0.29 0.41 0.49 0.52 0.67 0.74 0.80
R_2: -1.13 -1.10 -1.06 -1.03 -0.96 -0.92 -0.75 0.01 0.19 0.29 0.43 0.48 0.59 0.63 0.71 0.82
T_2: -1.15 -1.09 -1.06 -1.04 -0.96 -0.91 -0.75 -0.01 0.15 0.34 0.43 0.48 0.57 0.62 0.73 0.85
U_2: -1.17 -1.12 -1.08 -1.05 -1.04 -0.93 -0.85 -0.29 0.21 0.30 0.42 0.48 0.56 0.67 0.73 0.81
V_2: -1.13 -1.10 -1.06 -1.04 -0.96 -0.92 -0.74 0.00 0.19 0.29 0.43 0.48 0.59 0.63 0.71 0.82
0.2 of the way from Γ to X: -1.14 -1.10 -1.08 -1.03 -1.01 -0.98 -0.86 -0.25 0.19 0.29 0.41 0.49 0.52 0.67 0.74 0.79
0.4 of the way from Γ to X: -1.14 -1.10 -1.07 -1.04 -1.02 -0.96 -0.85 -0.26 0.20 0.29 0.41 0.49 0.53 0.67 0.74 0.79
0.6 of the way from Γ to X: -1.14 -1.11 -1.07 -1.05 -1.03 -0.94 -0.85 -0.27 0.20 0.29 0.42 0.48 0.54 0.67 0.74 0.80
0.8 of the way from Γ to X: -1.16 -1.12 -1.08 -1.05 -1.04 -0.93 -0.85 -0.29 0.21 0.30 0.42 0.48 0.55 0.67 0.74 0.80
0.2 of the way from Y to Γ: -1.15 -1.10 -1.06 -1.04 -0.97 -0.90 -0.77 -0.03 0.17 0.33 0.43 0.48 0.57 0.62 0.74 0.85
0.4 of the way from Y to Γ: -1.14 -1.13 -1.07 -1.03 -0.99 -0.90 -0.81 -0.09 0.20 0.32 0.42 0.48 0.57 0.62 0.75 0.82
0.6 of the way from Y to Γ: -1.15 -1.12 -1.08 -1.03 -0.99 -0.92 -0.84 -0.15 0.20 0.30 0.42 0.49 0.55 0.64 0.75 0.79
0.8 of the way from Y to Γ: -1.14 -1.12 -1.07 -1.03 -1.00 -0.96 -0.85 -0.22 0.19 0.30 0.41 0.49 0.53 0.66 0.75 0.79
0.2 of the way from Γ to Z: -1.14 -1.10 -1.08 -1.02 -1.01 -0.98 -0.86 -0.24 0.19 0.29 0.41 0.49 0.52 0.67 0.75 0.79
0.4 of the way from Γ to Z: -1.14 -1.10 -1.08 -1.02 -1.01 -0.98 -0.86 -0.24 0.19 0.29 0.41 0.49 0.52 0.67 0.74 0.79
0.6 of the way from Γ to Z: -1.14 -1.10 -1.08 -1.03 -1.01 -0.98 -0.87 -0.24 0.19 0.29 0.41 0.49 0.52 0.67 0.74 0.80
0.8 of the way from Γ to Z: -1.14 -1.10 -1.08 -1.03 -1.01 -0.98 -0.88 -0.24 0.19 0.29 0.41 0.49 0.52 0.67 0.74 0.80
0.2 of the way from R_2 to Γ: -1.12 -1.10 -1.06 -1.03 -0.98 -0.91 -0.76 -0.03 0.20 0.29 0.44 0.47 0.58 0.63 0.72 0.83
0.4 of the way from R_2 to Γ: -1.13 -1.12 -1.05 -1.04 -1.00 -0.90 -0.78 -0.10 0.22 0.28 0.43 0.48 0.58 0.63 0.74 0.84
0.6 of the way from R_2 to Γ: -1.15 -1.14 -1.07 -1.03 -1.00 -0.92 -0.82 -0.18 0.22 0.28 0.43 0.48 0.56 0.63 0.75 0.80
0.8 of the way from R_2 to Γ: -1.14 -1.12 -1.07 -1.03 -1.01 -0.95 -0.85 -0.23 0.20 0.29 0.41 0.49 0.53 0.66 0.75 0.78
0.2 of the way from Γ to T_2: -1.14 -1.12 -1.07 -1.03 -1.00 -0.96 -0.85 -0.21 0.19 0.30 0.41 0.49 0.53 0.66 0.75 0.78
0.4 of the way from Γ to T_2: -1.15 -1.12 -1.08 -1.03 -0.99 -0.92 -0.84 -0.15 0.20 0.30 0.42 0.49 0.55 0.64 0.75 0.79
0.6 of the way from Γ to T_2: -1.14 -1.13 -1.07 -1.03 -0.99 -0.90 -0.81 -0.09 0.20 0.31 0.42 0.48 0.57 0.62 0.75 0.82
0.8 of the way from Γ to T_2: -1.15 -1.10 -1.06 -1.04 -0.97 -0.90 -0.77 -0.04 0.17 0.33 0.43 0.48 0.57 0.62 0.74 0.85
0.2 of the way from U_2 to Γ: -1.16 -1.12 -1.08 -1.05 -1.04 -0.93 -0.85 -0.29 0.21 0.29 0.42 0.48 0.55 0.67 0.73 0.81
0.4 of the way from U_2 to Γ: -1.14 -1.11 -1.07 -1.05 -1.03 -0.95 -0.85 -0.27 0.20 0.29 0.42 0.48 0.54 0.67 0.74 0.80
0.6 of the way from U_2 to Γ: -1.14 -1.10 -1.07 -1.04 -1.02 -0.97 -0.85 -0.26 0.20 0.29 0.41 0.48 0.53 0.67 0.74 0.79
0.8 of the way from U_2 to Γ: -1.14 -1.10 -1.08 -1.03 -1.01 -0.98 -0.86 -0.25 0.19 0.29 0.41 0.49 0.52 0.67 0.74 0.79
0.2 of the way from Γ to V_2: -1.14 -1.12 -1.08 -1.03 -1.00 -0.96 -0.85 -0.21 0.19 0.30 0.41 0.49 0.53 0.66 0.75 0.79
0.4 of the way from Γ to V_2: -1.15 -1.12 -1.08 -1.04 -0.99 -0.92 -0.83 -0.14 0.20 0.31 0.41 0.48 0.55 0.64 0.75 0.81
0.6 of the way from Γ to V_2: -1.14 -1.12 -1.07 -1.04 -0.99 -0.91 -0.78 -0.07 0.19 0.32 0.42 0.48 0.57 0.63 0.73 0.82
0.8 of the way from Γ to V_2: -1.14 -1.11 -1.06 -1.03 -0.97 -0.92 -0.75 -0.02 0.19 0.30 0.43 0.48 0.58 0.63 0.72 0.82
The density of states per eV and atom, smeared by 0.1 eV, against the energy in eV from the valence top. An orbital's share counts only what lies in the atoms' spheres. Energies with no states are left out. Columns: total, O p, Xe p, Pb s, Pb p, up, down.
-8.0: 0.33 0.14 0.00 0.10 0.00 0.12 0.21
-7.8: 0.22 0.06 0.00 0.09 0.00 0.10 0.12
-7.6: 0.24 0.09 0.00 0.08 0.00 0.09 0.15
-7.4: 0.32 0.13 0.00 0.09 0.00 0.10 0.21
-7.2: 0.32 0.14 0.00 0.09 0.00 0.10 0.23
-7.0: 0.35 0.19 0.00 0.06 0.00 0.07 0.28
-6.8: 0.37 0.20 0.00 0.07 0.00 0.09 0.28
-6.6: 0.29 0.16 0.00 0.05 0.00 0.05 0.23
-6.4: 0.16 0.09 0.00 0.03 0.00 0.03 0.13
-6.2: 0.08 0.03 0.00 0.03 0.00 0.03 0.04
-6.0: 0.02 0.01 0.00 0.01 0.00 0.01 0.01
-5.8: 0.04 0.01 0.00 0.01 0.00 0.02 0.02
-5.6: 0.05 0.01 0.00 0.02 0.00 0.03 0.03
-5.4: 0.03 0.01 0.00 0.01 0.00 0.01 0.01
-5.2: 0.01 0.00 0.00 0.00 0.00 0.00 0.00
-5.0: 0.06 0.03 0.00 0.00 0.01 0.03 0.03
-4.8: 0.19 0.10 0.00 0.00 0.03 0.10 0.09
-4.6: 0.32 0.16 0.01 0.00 0.04 0.16 0.16
-4.4: 0.42 0.15 0.08 0.00 0.04 0.22 0.20
-4.2: 0.75 0.18 0.26 0.01 0.04 0.38 0.37
-4.0: 0.66 0.17 0.23 0.01 0.04 0.33 0.33
-3.8: 0.69 0.18 0.24 0.00 0.04 0.35 0.34
-3.6: 0.78 0.20 0.29 0.00 0.04 0.39 0.39
-3.4: 0.55 0.20 0.14 0.00 0.03 0.27 0.28
-3.2: 0.43 0.23 0.03 0.00 0.03 0.23 0.20
-3.0: 0.58 0.37 0.01 0.00 0.03 0.38 0.20
-2.8: 0.63 0.42 0.01 0.00 0.03 0.41 0.22
-2.6: 0.73 0.48 0.01 0.01 0.03 0.47 0.26
-2.4: 0.82 0.55 0.01 0.01 0.03 0.52 0.30
-2.2: 0.66 0.44 0.00 0.01 0.02 0.39 0.27
-2.0: 0.72 0.47 0.00 0.01 0.02 0.37 0.35
-1.8: 0.87 0.58 0.01 0.01 0.02 0.44 0.43
-1.6: 0.89 0.61 0.00 0.01 0.01 0.45 0.44
-1.4: 0.94 0.66 0.00 0.01 0.01 0.47 0.47
-1.2: 0.96 0.68 0.00 0.01 0.01 0.48 0.47
-1.0: 0.62 0.43 0.00 0.01 0.01 0.29 0.32
-0.8: 0.22 0.13 0.00 0.01 0.01 0.10 0.11
-0.6: 0.02 0.01 0.00 0.00 0.00 0.01 0.01
-0.4: 0.02 0.01 0.00 0.00 0.00 0.01 0.01
-0.2: 0.08 0.05 0.00 0.01 0.00 0.04 0.04
0.0: 0.07 0.05 0.00 0.01 0.00 0.03 0.04
0.2: 0.12 0.08 0.00 0.00 0.00 0.00 0.11
0.4: 0.19 0.14 0.00 0.00 0.00 0.00 0.19
0.6: 0.20 0.15 0.00 0.00 0.00 0.00 0.20
0.8: 0.24 0.18 0.00 0.00 0.00 0.00 0.24
1.0: 0.23 0.17 0.00 0.00 0.00 0.00 0.23
1.2: 0.05 0.03 0.00 0.01 0.00 0.02 0.03
1.4: 0.06 0.03 0.00 0.02 0.00 0.03 0.03
1.6: 0.04 0.02 0.00 0.01 0.00 0.01 0.02
1.8: 0.06 0.03 0.00 0.02 0.00 0.04 0.03
2.0: 0.10 0.05 0.00 0.03 0.00 0.05 0.06
2.2: 0.09 0.04 0.00 0.03 0.00 0.05 0.04
2.4: 0.14 0.06 0.00 0.05 0.00 0.07 0.07
2.6: 0.13 0.06 0.00 0.05 0.01 0.07 0.07
2.8: 0.22 0.09 0.00 0.08 0.01 0.11 0.11
3.0: 0.19 0.08 0.00 0.07 0.01 0.10 0.10
3.2: 0.16 0.06 0.00 0.05 0.01 0.08 0.08
3.4: 0.18 0.06 0.00 0.04 0.02 0.09 0.09
3.6: 0.08 0.02 0.00 0.01 0.01 0.04 0.04
3.8: 0.04 0.00 0.00 0.00 0.01 0.02 0.02
4.0: 0.11 0.01 0.00 0.00 0.02 0.06 0.05
4.2: 0.15 0.02 0.00 0.00 0.03 0.09 0.05
4.4: 0.27 0.03 0.00 0.01 0.06 0.12 0.15
4.6: 0.12 0.01 0.00 0.00 0.02 0.05 0.06
4.8: 0.09 0.01 0.00 0.01 0.01 0.07 0.03
5.0: 0.20 0.03 0.00 0.01 0.03 0.11 0.09
5.2: 0.27 0.04 0.00 0.02 0.04 0.15 0.13
5.4: 0.25 0.04 0.00 0.01 0.05 0.11 0.15
5.6: 0.19 0.02 0.00 0.01 0.03 0.11 0.09
5.8: 0.23 0.02 0.00 0.01 0.04 0.12 0.11
6.0: 0.23 0.02 0.00 0.01 0.03 0.12 0.11
6.2: 0.27 0.03 0.00 0.01 0.04 0.14 0.13
6.4: 0.30 0.03 0.00 0.01 0.03 0.15 0.15
6.6: 0.30 0.03 0.00 0.01 0.03 0.15 0.15
6.8: 0.28 0.02 0.00 0.00 0.03 0.14 0.15
7.0: 0.35 0.03 0.00 0.01 0.04 0.20 0.15
7.2: 0.45 0.05 0.00 0.01 0.05 0.22 0.22
7.4: 0.44 0.05 0.01 0.01 0.05 0.23 0.21
7.6: 0.45 0.05 0.01 0.01 0.06 0.23 0.22
7.8: 0.43 0.05 0.01 0.01 0.05 0.22 0.22
8.0: 0.44 0.05 0.01 0.01 0.05 0.23 0.21
8.2: 0.43 0.05 0.01 0.01 0.05 0.21 0.22
8.4: 0.41 0.05 0.01 0.01 0.05 0.22 0.19
8.6: 0.43 0.06 0.00 0.01 0.05 0.23 0.21
8.8: 0.43 0.06 0.00 0.01 0.05 0.22 0.21
9.0: 0.45 0.06 0.00 0.00 0.06 0.23 0.22
9.2: 0.48 0.07 0.01 0.00 0.06 0.24 0.24
9.4: 0.47 0.07 0.00 0.00 0.06 0.23 0.24
9.6: 0.45 0.06 0.00 0.00 0.06 0.22 0.23
9.8: 0.49 0.07 0.00 0.00 0.07 0.24 0.25
10.0: 0.52 0.08 0.00 0.00 0.07 0.27 0.25
10.2: 0.53 0.08 0.00 0.00 0.07 0.28 0.25
10.4: 0.54 0.08 0.01 0.00 0.07 0.27 0.26
10.6: 0.52 0.08 0.01 0.00 0.06 0.27 0.25
10.8: 0.50 0.07 0.01 0.00 0.06 0.25 0.25
11.0: 0.53 0.08 0.01 0.00 0.07 0.26 0.27
11.2: 0.54 0.07 0.01 0.00 0.06 0.26 0.28
11.4: 0.53 0.07 0.01 0.00 0.06 0.26 0.27
11.6: 0.50 0.06 0.01 0.00 0.05 0.24 0.26
11.8: 0.50 0.06 0.01 0.00 0.05 0.24 0.26
12.0: 0.48 0.05 0.01 0.00 0.05 0.24 0.25
12.2: 0.49 0.05 0.00 0.00 0.05 0.24 0.25
12.4: 0.48 0.05 0.00 0.00 0.04 0.23 0.24
12.6: 0.46 0.04 0.00 0.00 0.03 0.23 0.23
12.8: 0.44 0.04 0.00 0.00 0.03 0.22 0.23

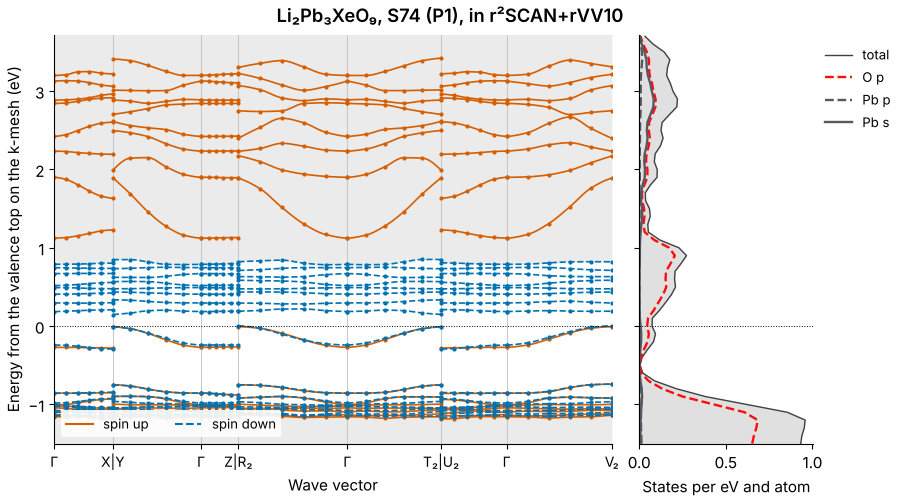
Bands and density of states of S74, in its cell of 60 atoms. The gap is 0.15 eV and indirect. The valence top lies at k = (0.50, 0.33, 0.50) in the calculated cell's axes with most weight on O p, and the conduction bottom at k = (0.50, 0.00, 0.00) in the calculated cell's axes with most on O p. Dots are calculated levels and lines join them in order of energy; only 16 bands round the valence top were kept for each spin, and any others lie in the grey areas.

S8, an ordered state, has 60 atoms in the cell that was calculated.
Its relaxation, from the learned potential's structure, with the volume in Å³/atom, the pressure in GPa, the largest force in eV/Å and the energy in meV/atom above the last step's:
18.362 +1.79 0.435 +3.87
18.110 +2.05 0.442 +4.05
18.358 +0.54 0.149 +0.69
18.223 +0.20 0.074 +0.15
18.225 -0.18 0.058 +0.14
18.179 -0.14 0.059 +0.06
18.209 -0.01 0.032 0.00
Relaxed:
P1; a 6.629, b 10.109, c 17.010, α 103.5, β 99.4, γ 90.3
Li 0.023 0.607 0.342
Li 0.575 0.717 0.478
Li 0.133 0.939 0.092
Li 0.571 0.208 0.460
Li 0.707 0.368 0.189
Li 0.090 0.741 0.515
Li 0.681 0.005 0.112
Li 0.090 0.240 0.503
Pb 0.515 0.615 0.272
Pb 0.812 0.922 0.421
Pb 0.924 0.698 0.133
Pb 0.478 0.102 0.250
Pb 0.802 0.411 0.407
Pb 0.634 0.453 0.590
Pb 0.622 0.963 0.598
Pb 0.291 0.920 0.418
Pb 0.418 0.733 0.108
Pb 0.977 0.087 0.264
Pb 0.296 0.415 0.413
Pb 0.166 0.388 0.181
Xe 0.312 0.371 0.952
Xe 0.164 0.229 0.692
Xe 0.172 0.651 0.682
Xe 0.778 0.524 0.848
O 0.423 0.952 0.133
O 0.680 0.728 0.209
O 0.737 0.023 0.320
O 0.533 0.778 0.375
O 0.579 0.536 0.475
O 0.826 0.831 0.526
O 0.944 0.960 0.784
O 0.018 0.050 0.843
O 0.115 0.731 0.045
O 0.450 0.441 0.162
O 0.718 0.177 0.198
O 0.768 0.498 0.304
O 0.518 0.278 0.357
O 0.575 0.039 0.481
O 0.825 0.323 0.510
O 0.452 0.959 0.789
O 0.521 0.067 0.833
O 0.787 0.881 0.938
O 0.926 0.926 0.154
O 0.244 0.687 0.198
O 0.267 0.013 0.310
O 0.026 0.792 0.365
O 0.068 0.551 0.451
O 0.363 0.828 0.524
O 0.326 0.723 0.900
O 0.223 0.822 0.903
O 0.650 0.677 0.040
O 0.902 0.467 0.137
O 0.186 0.186 0.195
O 0.259 0.506 0.307
O 0.032 0.273 0.361
O 0.076 0.053 0.469
O 0.366 0.325 0.516
O 0.813 0.232 0.977
O 0.933 0.184 0.023
O 0.661 0.935 0.977
Li has 3 or 4 O at 1.82–2.21 Å; Pb has 3 to 6 O at 2.03–2.36 Å; O–O contacts of 1.21 Å.
By those neighbours, the Li polyhedra share corners with one another and form chains; the Pb polyhedra share corners and edges with one another and form sheets; no two Xe share an anion. All the bonds between cations and anions together form isolated groups and sheets.

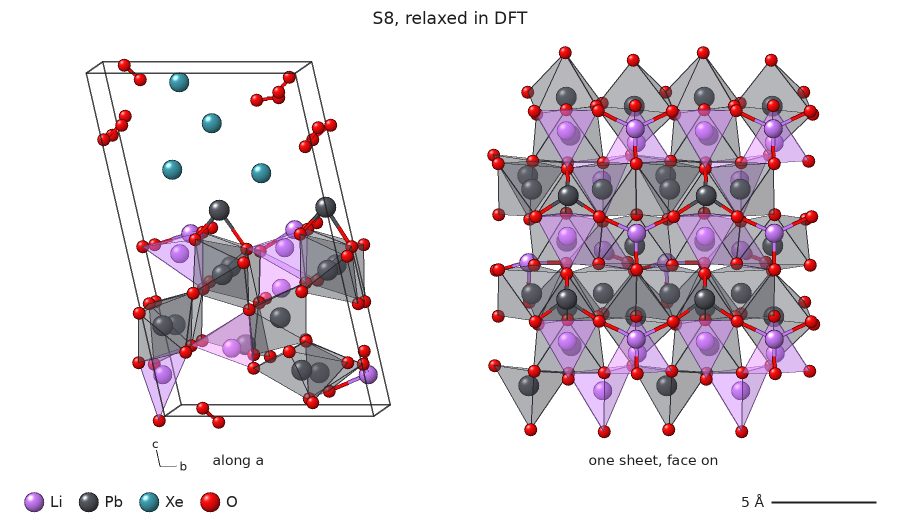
S8, relaxed in DFT, seen along a (left) and as one sheet, face on (right), with its conventional cell outlined. Polyhedra are drawn round Li and Pb where four to nine neighbours enclose it.

Volume 18.21 Å³/atom. Energy +6.8 meV/atom above DFT's lowest, where the learned potential had +0.4 above its own lowest of these.
On the final k-mesh, 4×3×2, the largest force is 0.053 eV/Å.
The gap is 1.07 eV, and the smallest direct one 1.09 eV.
The valence top lies at k = (-0.250, 0.333, 0.000) in the calculated cell's axes in the up spin, and is 84% O p, 6% Pb s and 6% Pb p. Its inverse masses along x, y and z are 0.19, 0.02 and 0.03 per electron mass.
The conduction bottom lies at k = (0.000, 0.000, 0.500) in the calculated cell's axes in the down spin, and is 57% O p, 27% Pb s and 7% O s. Its inverse masses along x, y and z are 2.03, 1.68 and 0.05 per electron mass.
The net moment's size is 10.00 μB for the 60 atoms, with O 0.00 to 0.90 in the atoms' spheres.
The relaxation and the bands in r²SCAN+rVV10 took 27684 s on 16 CPU cores (AMD EPYC).
The density of states per eV and atom, smeared by 0.1 eV, against the energy in eV from the valence top. An orbital's share counts only what lies in the atoms' spheres. Energies with no states are left out. Columns: total, O p, Xe p, Pb s, Pb p, up, down.
-8.0: 0.14 0.12 0.00 0.00 0.00 0.14 0.00
-7.8: 0.16 0.09 0.00 0.03 0.00 0.09 0.07
-7.6: 0.26 0.11 0.00 0.07 0.00 0.09 0.17
-7.4: 0.29 0.14 0.00 0.08 0.00 0.09 0.20
-7.2: 0.29 0.13 0.00 0.08 0.00 0.10 0.19
-7.0: 0.21 0.09 0.00 0.07 0.00 0.07 0.14
-6.8: 0.23 0.08 0.00 0.08 0.00 0.10 0.13
-6.6: 0.29 0.12 0.00 0.08 0.00 0.09 0.20
-6.4: 0.31 0.12 0.00 0.10 0.00 0.11 0.20
-6.2: 0.21 0.09 0.00 0.06 0.00 0.06 0.15
-6.0: 0.30 0.18 0.00 0.04 0.00 0.05 0.25
-5.8: 0.30 0.16 0.00 0.06 0.00 0.08 0.23
-5.6: 0.24 0.13 0.00 0.04 0.00 0.05 0.19
-5.4: 0.07 0.04 0.00 0.01 0.00 0.01 0.06
-5.2: 0.05 0.01 0.00 0.02 0.00 0.02 0.02
-5.0: 0.06 0.02 0.00 0.02 0.00 0.03 0.03
-4.8: 0.02 0.01 0.00 0.01 0.00 0.01 0.01
-4.2: 0.11 0.06 0.00 0.00 0.02 0.06 0.06
-4.0: 0.30 0.15 0.00 0.00 0.04 0.15 0.15
-3.8: 0.28 0.14 0.00 0.00 0.04 0.14 0.14
-3.6: 0.32 0.17 0.00 0.00 0.04 0.16 0.16
-3.4: 0.44 0.22 0.02 0.01 0.05 0.22 0.22
-3.2: 0.55 0.21 0.10 0.00 0.05 0.28 0.27
-3.0: 0.73 0.21 0.23 0.00 0.04 0.37 0.36
-2.8: 0.64 0.21 0.19 0.00 0.04 0.32 0.32
-2.6: 0.73 0.22 0.24 0.00 0.04 0.37 0.36
-2.4: 0.65 0.24 0.17 0.00 0.04 0.33 0.32
-2.2: 0.63 0.26 0.14 0.00 0.03 0.33 0.30
-2.0: 0.79 0.38 0.15 0.00 0.03 0.43 0.35
-1.8: 0.85 0.53 0.05 0.00 0.03 0.55 0.30
-1.6: 0.89 0.60 0.02 0.01 0.03 0.57 0.32
-1.4: 0.75 0.49 0.01 0.01 0.03 0.42 0.33
-1.2: 0.84 0.57 0.01 0.01 0.02 0.46 0.38
-1.0: 0.86 0.59 0.01 0.01 0.02 0.44 0.42
-0.8: 0.94 0.66 0.01 0.01 0.01 0.47 0.47
-0.6: 1.00 0.71 0.01 0.00 0.01 0.50 0.50
-0.4: 1.00 0.72 0.01 0.01 0.01 0.50 0.50
-0.2: 0.65 0.46 0.00 0.01 0.01 0.32 0.33
0.0: 0.22 0.15 0.00 0.01 0.01 0.11 0.11
0.2: 0.01 0.01 0.00 0.00 0.00 0.01 0.01
1.0: 0.01 0.00 0.00 0.00 0.00 0.00 0.01
1.2: 0.07 0.05 0.00 0.00 0.00 0.01 0.06
1.4: 0.20 0.14 0.00 0.01 0.00 0.02 0.18
1.6: 0.24 0.17 0.00 0.01 0.00 0.02 0.23
1.8: 0.25 0.18 0.00 0.01 0.00 0.02 0.23
2.0: 0.13 0.09 0.00 0.01 0.00 0.02 0.11
2.2: 0.16 0.10 0.00 0.02 0.00 0.03 0.12
2.4: 0.04 0.02 0.00 0.01 0.00 0.02 0.03
2.6: 0.07 0.03 0.00 0.02 0.00 0.03 0.03
2.8: 0.13 0.06 0.00 0.04 0.00 0.07 0.07
3.0: 0.12 0.06 0.00 0.04 0.00 0.06 0.06
3.2: 0.18 0.09 0.00 0.06 0.00 0.09 0.09
3.4: 0.16 0.08 0.00 0.06 0.00 0.08 0.08
3.6: 0.18 0.08 0.00 0.07 0.01 0.09 0.09
3.8: 0.17 0.07 0.00 0.06 0.01 0.08 0.08
4.0: 0.20 0.08 0.00 0.07 0.01 0.10 0.10
4.2: 0.20 0.07 0.00 0.06 0.02 0.10 0.10
4.4: 0.14 0.05 0.00 0.03 0.01 0.07 0.07
4.6: 0.02 0.00 0.00 0.00 0.00 0.01 0.01
4.8: 0.07 0.01 0.00 0.00 0.01 0.04 0.03
5.0: 0.07 0.01 0.00 0.00 0.02 0.04 0.04
5.2: 0.09 0.01 0.00 0.00 0.02 0.05 0.04
5.4: 0.18 0.02 0.00 0.00 0.04 0.09 0.09
5.6: 0.09 0.01 0.00 0.00 0.02 0.04 0.05
5.8: 0.05 0.01 0.00 0.00 0.01 0.04 0.02
6.0: 0.13 0.02 0.00 0.00 0.02 0.07 0.06
6.2: 0.16 0.02 0.00 0.01 0.02 0.09 0.08
6.4: 0.21 0.02 0.00 0.01 0.03 0.12 0.09
6.6: 0.17 0.02 0.00 0.01 0.03 0.07 0.11
6.8: 0.20 0.02 0.00 0.00 0.04 0.11 0.09
7.0: 0.28 0.03 0.00 0.01 0.05 0.16 0.13
7.2: 0.32 0.03 0.00 0.01 0.05 0.17 0.15
7.4: 0.32 0.03 0.00 0.01 0.04 0.15 0.17
7.6: 0.32 0.03 0.00 0.01 0.04 0.17 0.15
7.8: 0.36 0.04 0.00 0.01 0.04 0.19 0.17
8.0: 0.40 0.04 0.00 0.01 0.05 0.20 0.20
8.2: 0.40 0.05 0.00 0.01 0.05 0.20 0.21
8.4: 0.37 0.04 0.00 0.01 0.05 0.19 0.18
8.6: 0.44 0.05 0.01 0.01 0.06 0.23 0.21
8.8: 0.45 0.05 0.01 0.01 0.06 0.23 0.22
9.0: 0.43 0.05 0.01 0.01 0.05 0.22 0.21
9.2: 0.42 0.05 0.01 0.01 0.05 0.21 0.21
9.4: 0.42 0.05 0.00 0.01 0.05 0.21 0.21
9.6: 0.41 0.05 0.00 0.01 0.05 0.20 0.20
9.8: 0.41 0.06 0.00 0.01 0.06 0.20 0.21

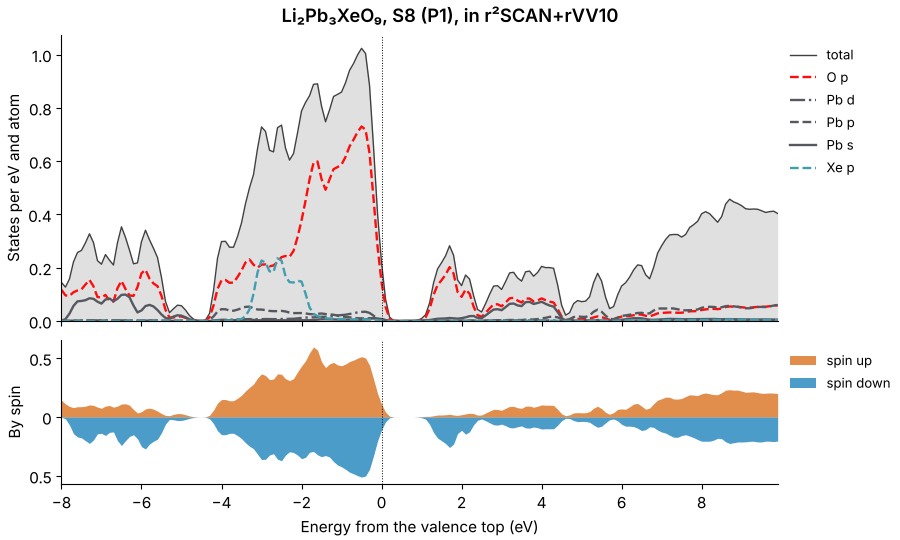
Density of states of S8, smeared by 0.1 eV. The gap on the k-mesh is 1.07 eV. The valence top has most weight on O p, and the conduction bottom on O p. No bands along a path were calculated for this cell of 60 atoms.

S98, an ordered state, has 60 atoms in the cell that was calculated.
Its relaxation, from the learned potential's structure, with the volume in Å³/atom, the pressure in GPa, the largest force in eV/Å and the energy in meV/atom above the last step's:
19.106 +1.57 0.448 +4.60
18.847 +1.78 0.466 +4.62
19.021 +0.86 0.259 +1.90
19.015 -0.06 0.081 +0.95
19.074 -0.34 0.151 +1.00
18.943 -0.07 0.074 +0.61
18.835 -0.06 0.114 +0.54
18.795 -0.06 0.158 +0.45
18.801 -0.11 0.203 +0.35
18.814 -0.14 0.267 +0.27
18.794 -0.07 0.139 +0.19
18.696 -0.02 0.222 +0.13
18.679 +0.01 0.101 +0.08
18.741 +0.01 0.244 +0.06
18.815 -0.17 0.289 +0.10
18.792 -0.07 0.068 +0.02
18.713 -0.10 0.404 +0.05
18.741 -0.03 0.074 0.00
18.756 -0.07 0.249 0.00
The relaxation didn't finish. Its last structure:
P1; a 6.826, b 9.897, c 16.703, α 94.3, β 92.0, γ 90.3
Li 0.926 0.509 0.717
Li 0.399 0.280 0.517
Li 0.154 0.935 0.872
Li 0.391 0.783 0.496
Li 0.671 0.555 0.812
Li 0.918 0.312 0.575
Li 0.687 0.920 0.873
Li 0.901 0.797 0.540
Pb 0.398 0.362 0.723
Pb 0.645 0.066 0.590
Pb 0.913 0.224 0.785
Pb 0.908 0.847 0.738
Pb 0.642 0.574 0.585
Pb 0.892 0.125 0.425
Pb 0.870 0.599 0.411
Pb 0.159 0.067 0.593
Pb 0.433 0.184 0.894
Pb 0.412 0.829 0.746
Pb 0.159 0.568 0.576
Pb 0.154 0.570 0.886
Xe 0.910 0.790 0.198
Xe 0.336 0.390 0.325
Xe 0.412 0.916 0.328
Xe 0.814 0.306 0.186
O 0.422 0.966 0.856
O 0.611 0.237 0.796
O 0.649 0.935 0.686
O 0.408 0.200 0.634
O 0.402 0.469 0.525
O 0.673 0.212 0.506
O 0.782 0.567 0.025
O 0.641 0.548 0.979
O 0.240 0.820 0.028
O 0.409 0.504 0.823
O 0.683 0.752 0.805
O 0.664 0.457 0.685
O 0.397 0.690 0.642
O 0.394 0.963 0.536
O 0.663 0.710 0.492
O 0.662 0.996 0.049
O 0.707 0.901 0.004
O 0.274 0.526 0.099
O 0.913 0.019 0.836
O 0.218 0.236 0.801
O 0.165 0.938 0.691
O 0.906 0.170 0.659
O 0.888 0.474 0.517
O 0.121 0.214 0.506
O 0.050 0.316 0.996
O 0.907 0.247 0.975
O 0.165 0.921 0.003
O 0.920 0.447 0.823
O 0.145 0.756 0.810
O 0.132 0.427 0.664
O 0.911 0.685 0.644
O 0.899 0.977 0.525
O 0.116 0.704 0.485
O 0.310 0.189 0.114
O 0.309 0.092 0.155
O 0.400 0.590 0.138
Li has 3 to 5 O at 1.82–2.29 Å (uncounted ones from 2.27); Pb has 3 to 6 O at 2.08–2.32 Å; O–O contacts of 1.21–1.22 Å.
By those neighbours, the Li polyhedra share corners with one another and form chains; the Pb polyhedra share corners and edges with one another and form sheets; no two Xe share an anion. All the bonds between cations and anions together form isolated groups and sheets.

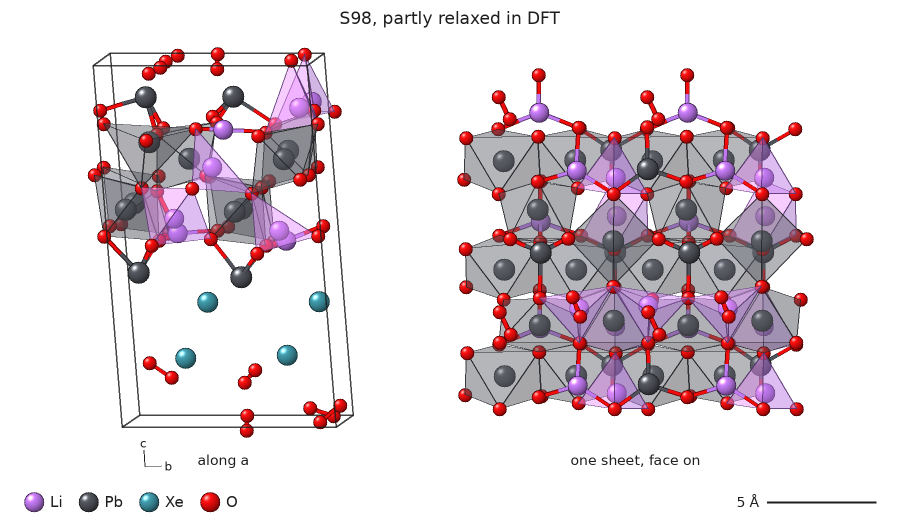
S98, partly relaxed in DFT, seen along a (left) and as one sheet, face on (right), with its conventional cell outlined. Polyhedra are drawn round Li and Pb where four to nine neighbours enclose it.

Volume 18.74 Å³/atom. Energy +3.7 meV/atom above DFT's lowest, where the learned potential had +2.7 above its own lowest of these.
On the final k-mesh, 4×3×2, the largest force is 0.076 eV/Å.
The gap is 0.48 eV, and the smallest direct one 0.51 eV.
The valence top lies at k = (0.500, 0.000, 0.000) in the calculated cell's axes in the up spin, and is 73% O p, 12% Pb s, 8% Pb p and 4% Pb d. Its inverse masses along x, y and z are 0.19, 0.22 and 0.01 per electron mass.
The conduction bottom lies at k = (0.000, 0.000, 0.000) in the calculated cell's axes in the down spin, and is 94% O p. Its inverse masses along x, y and z are 0.27, 0.25 and 0.09 per electron mass.
The net moment's size is 12.00 μB for the 60 atoms, with O 0.00 to 0.89 in the atoms' spheres.
The relaxation and the bands in r²SCAN+rVV10 took 32136 s on 16 CPU cores (AMD EPYC).
The density of states per eV and atom, smeared by 0.1 eV, against the energy in eV from the valence top. An orbital's share counts only what lies in the atoms' spheres. Energies with no states are left out. Columns: total, O p, Xe p, Pb s, Pb p, up, down.
-8.0: 0.11 0.07 0.00 0.01 0.00 0.01 0.10
-7.8: 0.20 0.10 0.00 0.05 0.00 0.06 0.14
-7.6: 0.33 0.16 0.00 0.08 0.00 0.10 0.24
-7.4: 0.20 0.07 0.00 0.07 0.00 0.08 0.11
-7.2: 0.29 0.13 0.00 0.08 0.00 0.09 0.20
-7.0: 0.31 0.14 0.00 0.08 0.00 0.09 0.22
-6.8: 0.32 0.15 0.00 0.07 0.00 0.08 0.23
-6.6: 0.41 0.20 0.00 0.10 0.00 0.11 0.30
-6.4: 0.37 0.21 0.00 0.06 0.00 0.07 0.30
-6.2: 0.29 0.15 0.00 0.07 0.00 0.07 0.22
-6.0: 0.16 0.05 0.00 0.06 0.00 0.06 0.10
-5.8: 0.11 0.03 0.00 0.05 0.00 0.06 0.06
-5.6: 0.08 0.02 0.00 0.03 0.00 0.04 0.04
-5.4: 0.02 0.00 0.00 0.01 0.00 0.01 0.01
-5.2: 0.02 0.00 0.00 0.01 0.00 0.01 0.01
-5.0: 0.05 0.01 0.00 0.02 0.00 0.02 0.02
-4.8: 0.04 0.01 0.00 0.02 0.00 0.02 0.02
-4.6: 0.02 0.00 0.00 0.00 0.00 0.01 0.01
-4.4: 0.01 0.00 0.00 0.00 0.00 0.01 0.00
-4.2: 0.14 0.07 0.00 0.00 0.02 0.07 0.06
-4.0: 0.28 0.14 0.00 0.00 0.04 0.14 0.14
-3.8: 0.37 0.17 0.02 0.00 0.05 0.19 0.18
-3.6: 0.65 0.17 0.21 0.00 0.04 0.34 0.31
-3.4: 0.82 0.20 0.29 0.01 0.05 0.40 0.41
-3.2: 0.63 0.18 0.20 0.00 0.04 0.31 0.32
-3.0: 0.67 0.19 0.23 0.00 0.03 0.35 0.32
-2.8: 0.85 0.28 0.28 0.00 0.03 0.47 0.38
-2.6: 0.52 0.28 0.05 0.00 0.03 0.33 0.19
-2.4: 0.66 0.42 0.01 0.00 0.04 0.42 0.23
-2.2: 0.64 0.43 0.01 0.00 0.03 0.44 0.20
-2.0: 0.72 0.49 0.01 0.00 0.03 0.49 0.22
-1.8: 0.60 0.37 0.01 0.01 0.03 0.32 0.28
-1.6: 0.66 0.42 0.00 0.01 0.03 0.33 0.33
-1.4: 0.72 0.47 0.00 0.01 0.03 0.36 0.36
-1.2: 0.78 0.53 0.00 0.01 0.02 0.39 0.39
-1.0: 0.87 0.60 0.00 0.01 0.02 0.44 0.43
-0.8: 0.88 0.62 0.00 0.01 0.01 0.44 0.44
-0.6: 0.83 0.58 0.00 0.01 0.01 0.41 0.41
-0.4: 0.74 0.51 0.00 0.01 0.02 0.37 0.38
-0.2: 0.44 0.30 0.00 0.01 0.01 0.21 0.23
0.0: 0.20 0.12 0.00 0.01 0.01 0.11 0.09
0.2: 0.01 0.01 0.00 0.00 0.00 0.01 0.00
0.4: 0.04 0.03 0.00 0.00 0.00 0.00 0.04
0.6: 0.15 0.11 0.00 0.00 0.00 0.00 0.15
0.8: 0.16 0.12 0.00 0.00 0.00 0.00 0.16
1.0: 0.17 0.12 0.00 0.00 0.00 0.00 0.17
1.2: 0.22 0.16 0.00 0.00 0.00 0.00 0.22
1.4: 0.25 0.19 0.00 0.00 0.00 0.00 0.24
1.6: 0.05 0.03 0.00 0.01 0.00 0.01 0.03
1.8: 0.05 0.02 0.00 0.01 0.00 0.02 0.02
2.0: 0.05 0.02 0.00 0.02 0.00 0.02 0.03
2.2: 0.03 0.01 0.00 0.01 0.00 0.02 0.02
2.4: 0.08 0.04 0.00 0.03 0.00 0.04 0.04
2.6: 0.09 0.04 0.00 0.03 0.00 0.04 0.05
2.8: 0.04 0.02 0.00 0.01 0.00 0.02 0.02
3.0: 0.10 0.05 0.00 0.04 0.00 0.05 0.05
3.2: 0.12 0.05 0.00 0.04 0.00 0.06 0.06
3.4: 0.15 0.07 0.00 0.05 0.00 0.07 0.07
3.6: 0.19 0.08 0.00 0.07 0.01 0.10 0.09
3.8: 0.19 0.08 0.00 0.07 0.01 0.10 0.10
4.0: 0.15 0.05 0.00 0.04 0.01 0.07 0.08
4.2: 0.18 0.06 0.00 0.04 0.02 0.09 0.09
4.4: 0.05 0.01 0.00 0.01 0.01 0.03 0.02
4.6: 0.09 0.01 0.00 0.00 0.02 0.07 0.02
4.8: 0.24 0.03 0.00 0.01 0.04 0.11 0.12
5.0: 0.23 0.03 0.00 0.01 0.04 0.12 0.11
5.2: 0.18 0.02 0.00 0.00 0.04 0.07 0.11
5.4: 0.15 0.01 0.00 0.00 0.03 0.08 0.07
5.6: 0.18 0.02 0.00 0.01 0.02 0.12 0.06
5.8: 0.26 0.03 0.00 0.01 0.04 0.14 0.12
6.0: 0.29 0.04 0.00 0.02 0.04 0.13 0.16
6.2: 0.18 0.02 0.00 0.01 0.03 0.08 0.10
6.4: 0.15 0.01 0.00 0.01 0.02 0.08 0.07
6.6: 0.21 0.02 0.00 0.00 0.03 0.12 0.09
6.8: 0.31 0.03 0.00 0.01 0.04 0.16 0.15
7.0: 0.32 0.03 0.00 0.01 0.04 0.16 0.16
7.2: 0.30 0.03 0.00 0.01 0.04 0.16 0.15
7.4: 0.29 0.03 0.00 0.00 0.03 0.15 0.14
7.6: 0.33 0.03 0.00 0.00 0.04 0.17 0.17
7.8: 0.41 0.04 0.01 0.01 0.04 0.21 0.20
8.0: 0.46 0.05 0.01 0.01 0.05 0.24 0.22
8.2: 0.47 0.05 0.01 0.01 0.05 0.24 0.23
8.4: 0.43 0.05 0.01 0.01 0.05 0.22 0.21
8.6: 0.43 0.05 0.01 0.01 0.05 0.23 0.20
8.8: 0.44 0.05 0.01 0.01 0.05 0.22 0.22
9.0: 0.45 0.06 0.01 0.01 0.05 0.22 0.23
9.2: 0.43 0.06 0.00 0.01 0.05 0.22 0.21

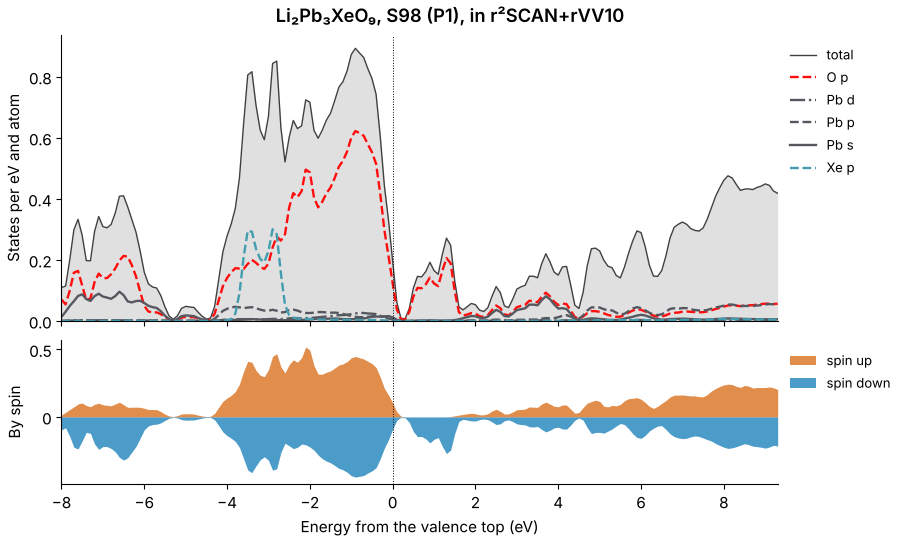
Density of states of S98, smeared by 0.1 eV. The gap on the k-mesh is 0.48 eV. The valence top has most weight on O p, and the conduction bottom on O p. No bands along a path were calculated for this cell of 60 atoms.
